# The electronic structure of K3Na7Li8Si6O3F36, state by state (part 2 of 2)

The nominal charges in K3Na7Li8Si6O3F36 are K +1, Na +1, Li +1, Si +4, O -2 and F -1. A search with a learned interatomic potential found its low states, of which a few were chosen to stand for the rest. The states were relaxed in DFT (VASP 6.6.1, r²SCAN+rVV10, PAW, a cutoff of 600 eV, no spin-orbit coupling and no U), keeping their symmetry. They were picked by the potential's energies, as the lowest states of the close polymorphs and of some unlike ones, with samples of the orderings, so some low states are left out. The relaxations used a coarser k-mesh than the final energies and bands. A structure is given by its space group, its conventional cell in Å and degrees, and one atom of each site, with its Wyckoff position and fractional coordinates. Wave vectors and meshes refer to the primitive cell that was calculated, which isn't always the one printed. An atom's neighbours are those within 1.2 times the distance of its nearest, with each distance scaled by the two atoms' covalent radii, and any within the sum of those radii.

F2-8, an ordering of polymorph F2, has 63 atoms in the cell that was calculated.
Relaxed:
P1; a 7.597, b 10.456, c 10.846, α 62.1, β 85.5, γ 89.5
K 0.499 0.670 0.577
K 0.560 0.346 0.312
K 0.557 0.845 0.770
Na 0.191 0.295 0.707
Na 0.223 0.919 0.351
Na 0.169 0.930 0.893
Na 0.238 0.628 0.103
Na 0.680 0.397 0.876
Na 0.040 0.323 0.386
Na 0.024 0.694 0.694
Li 0.897 0.243 0.122
Li 0.877 0.121 0.913
Li 0.849 0.768 0.304
Li 0.629 0.032 0.176
Li 0.738 0.827 0.019
Li 0.267 0.152 0.026
Li 0.451 0.845 0.153
Li 0.811 0.131 0.667
Si 0.822 0.441 0.583
Si 0.196 0.583 0.421
Si 0.196 0.022 0.575
Si 0.894 0.582 0.024
Si 0.248 0.449 0.947
Si 0.845 0.002 0.432
O 0.093 0.560 0.958
O 0.044 0.980 0.494
O 0.029 0.463 0.509
F 0.616 0.401 0.668
F 0.695 0.622 0.085
F 0.344 0.061 0.667
F 0.651 0.027 0.352
F 0.402 0.328 0.936
F 0.372 0.709 0.331
F 0.348 0.433 0.089
F 0.776 0.829 0.543
F 0.274 0.172 0.427
F 0.817 0.670 0.862
F 0.745 0.590 0.447
F 0.260 0.498 0.323
F 0.795 0.424 0.047
F 0.397 0.586 0.841
F 0.351 0.919 0.542
F 0.339 0.482 0.536
F 0.769 0.330 0.512
F 0.742 0.057 0.544
F 0.693 0.860 0.169
F 0.763 0.176 0.033
F 0.402 0.825 0.004
F 0.119 0.114 0.923
F 0.776 0.996 0.855
F 0.390 0.015 0.157
F 0.055 0.131 0.617
F 0.970 0.745 0.013
F 0.126 0.289 0.058
F 0.928 0.949 0.308
F 0.852 0.536 0.672
F 0.075 0.701 0.288
F 0.893 0.182 0.313
F 0.133 0.873 0.730
F 0.166 0.452 0.805
F 0.156 0.685 0.506
F 0.882 0.283 0.730
F 0.948 0.495 0.192
K has 7 to 9 F at 2.54–3.04 Å; Na has 5 to 8 O/F at 2.11–2.75 Å (uncounted ones from 2.68); Li has 4 or 5 F at 1.79–2.10 Å; Si has 6 O/F at 1.67–1.77 Å.
By those neighbours, the K polyhedra share faces with one another and form isolated groups; the Na polyhedra share corners and edges with one another and form sheets; the Li polyhedra share corners and edges with one another and form chains; the Si polyhedra share corners with one another and form isolated groups. All the bonds between cations and anions together form a three-dimensional network.
Volume 12.05 Å³/atom. Energy +8.3 meV/atom above DFT's lowest, where the learned potential had +6.2 above its own lowest of these.
On the final k-mesh, 3×3×3, the largest force is 0.038 eV/Å.
The gap is 6.41 eV, and direct to within 0.005 eV.
The valence top lies at k = (0.000, 0.333, 0.333) in the calculated cell's axes, and is 72% O p and 27% F p. Its inverse masses along x, y and z are 0.01, 0.01 and 0.02 per electron mass.
The conduction bottom lies at k = (0.000, 0.000, 0.000) in the calculated cell's axes, and is 31% K s, 30% F s, 16% Na s, 12% Si s and 4% Li s. Its inverse masses along x, y and z are 1.47, 1.52 and 1.52 per electron mass.
The relaxation and the bands in r²SCAN+rVV10 took 7731 s on 16 CPU cores (Intel(R) Xeon(R) Processor).
In our DFT code, on that code's own k-mesh, r²SCAN without rVV10 gives a gap of 6.55 eV and the hybrid with 53.2% exact exchange 11.74 eV. That share is 1/ε∞, with ε∞ = 1.88 from r²SCAN's linear response for F1-1, since this one's own ε∞ wasn't calculated. Adding the shift gives 11.60 eV.

F3-1, one ordering of polymorph F3, has 63 atoms in the cell that was calculated.
Its relaxation, from the learned potential's structure, with the volume in Å³/atom, the pressure in GPa, the largest force in eV/Å and the energy in meV/atom above the last step's:
11.752 +0.88 0.387 +1.53
11.519 +1.72 0.412 +1.42
11.607 -0.02 0.044 +0.08
11.620 -0.10 0.059 +0.13
11.615 -0.11 0.018 0.00
Relaxed:
P1; a 7.437, b 10.406, c 10.744, α 116.2, β 96.3, γ 95.4
K 0.487 0.374 0.632
K 0.733 0.752 0.751
K 0.962 0.282 0.689
Na 0.462 0.631 0.372
Na 0.138 0.284 0.279
Na 0.672 0.358 0.066
Na 0.472 0.038 0.720
Na 0.564 0.771 0.125
Na 0.212 0.648 0.853
Na 0.959 0.622 0.305
Li 0.164 0.742 0.143
Li 0.075 0.949 0.070
Li 0.798 0.076 0.335
Li 0.006 0.080 0.873
Li 0.411 0.043 0.205
Li 0.350 0.139 0.984
Li 0.727 0.078 0.065
Li 0.112 0.869 0.630
Si 0.171 0.576 0.555
Si 0.771 0.392 0.385
Si 0.761 0.934 0.520
Si 0.192 0.446 0.036
Si 0.827 0.575 0.963
Si 0.127 0.010 0.414
O 0.028 0.549 0.033
O 0.917 0.015 0.464
O 0.986 0.485 0.429
F 0.367 0.671 0.684
F 0.365 0.350 0.043
F 0.598 0.851 0.577
F 0.328 0.006 0.349
F 0.623 0.614 0.903
F 0.559 0.288 0.328
F 0.736 0.595 0.110
F 0.191 0.191 0.509
F 0.634 0.834 0.357
F 0.258 0.442 0.888
F 0.316 0.476 0.454
F 0.691 0.492 0.304
F 0.347 0.607 0.140
F 0.730 0.396 0.879
F 0.639 0.074 0.562
F 0.702 0.501 0.535
F 0.214 0.700 0.491
F 0.229 0.984 0.548
F 0.252 0.113 0.118
F 0.279 0.835 0.061
F 0.583 0.124 0.948
F 0.901 0.991 0.965
F 0.216 0.015 0.810
F 0.638 0.998 0.172
F 0.879 0.794 0.499
F 0.048 0.284 0.941
F 0.905 0.759 0.041
F 0.031 0.038 0.271
F 0.153 0.469 0.635
F 0.825 0.272 0.219
F 0.081 0.826 0.309
F 0.873 0.020 0.694
F 0.900 0.557 0.814
F 0.831 0.275 0.450
F 0.058 0.700 0.673
F 0.145 0.449 0.188
K has 6 to 10 O/F at 2.56–2.95 Å; Na has 5 to 7 O/F at 2.18–2.57 Å; Li has 4 or 5 O/F at 1.79–2.13 Å (uncounted ones from 2.17); Si has 6 O/F at 1.68–1.78 Å.
By those neighbours, the K polyhedra share corners and edges with one another and form chains; the Na polyhedra share corners and edges with one another and form sheets; the Li polyhedra share corners and edges with one another and form chains; the Si polyhedra share corners with one another and form isolated groups. All the bonds between cations and anions together form a three-dimensional network.

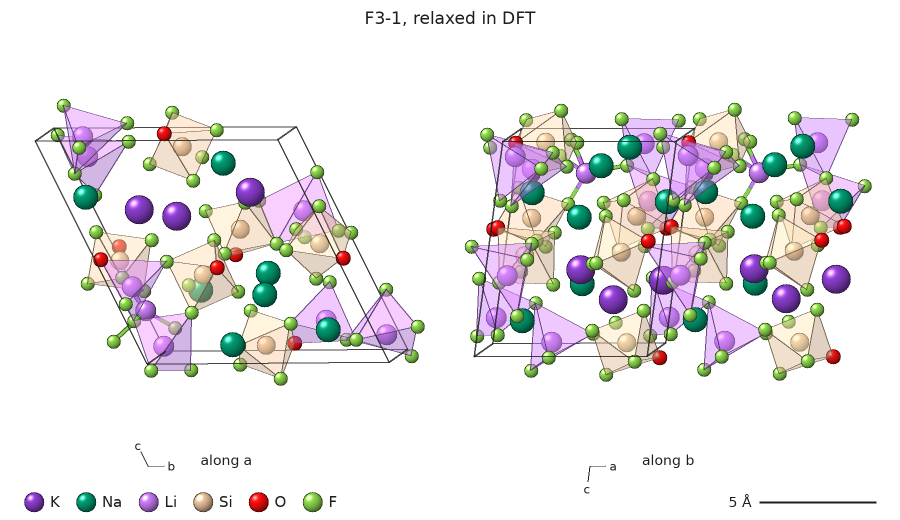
F3-1, relaxed in DFT, seen along a (left) and along b (right), with its conventional cell outlined. Polyhedra are drawn round Li and Si where four to nine neighbours enclose it, and the bonds of K and Na are left out.

Volume 11.62 Å³/atom. Energy +0.5 meV/atom above DFT's lowest, where the learned potential had +1.2 above its own lowest of these.
On the final k-mesh, 3×3×3, the largest force is 0.019 eV/Å.
The gap is 6.43 eV, and direct.
The valence top lies at k = (0.000, 0.000, 0.000) in the calculated cell's axes, and is 73% O p and 26% F p. Its inverse masses along x, y and z are 0.15, 0.02 and 0.00 per electron mass.
The conduction bottom lies at k = (0.000, 0.000, 0.000) in the calculated cell's axes, and is 33% K s, 27% F s, 17% Na s, 11% Si s and 3% F p. Its inverse masses along x, y and z are 1.48, 1.51 and 1.43 per electron mass.
The relaxation and the bands in r²SCAN+rVV10 took 4909 s on 16 CPU cores (AMD EPYC).
In our DFT code, on that code's own k-mesh, r²SCAN without rVV10 gives a gap of 6.57 eV and the hybrid with 53.2% exact exchange 11.75 eV. That share is 1/ε∞, with ε∞ = 1.88 from r²SCAN's linear response for F1-1, since this one's own ε∞ wasn't calculated. Adding the shift gives 11.62 eV.
The density of states per eV and atom, smeared by 0.1 eV, against the energy in eV from the valence top. An orbital's share counts only what lies in the atoms' spheres. Energies with no states are left out. Columns: total, O p, F p, Si p, K d.
-8.0: 0.18 0.02 0.07 0.00 0.00
-7.8: 0.11 0.02 0.04 0.00 0.00
-7.6: 0.01 0.00 0.00 0.00 0.00
-7.4: 0.11 0.00 0.06 0.00 0.00
-7.2: 0.20 0.00 0.12 0.00 0.00
-7.0: 0.11 0.00 0.06 0.00 0.00
-6.8: 0.06 0.00 0.04 0.00 0.00
-6.0: 0.17 0.01 0.10 0.02 0.00
-5.8: 0.51 0.03 0.31 0.06 0.00
-5.6: 0.79 0.02 0.52 0.08 0.00
-5.4: 0.65 0.02 0.43 0.07 0.00
-5.2: 0.25 0.01 0.16 0.03 0.00
-5.0: 0.03 0.00 0.02 0.00 0.00
-4.8: 0.23 0.00 0.16 0.01 0.00
-4.6: 0.52 0.01 0.36 0.00 0.00
-4.4: 0.79 0.02 0.55 0.01 0.00
-4.2: 0.68 0.01 0.48 0.00 0.00
-4.0: 0.63 0.01 0.46 0.00 0.00
-3.8: 0.79 0.01 0.60 0.00 0.00
-3.6: 0.56 0.00 0.43 0.00 0.00
-3.4: 0.32 0.01 0.24 0.00 0.00
-3.2: 0.51 0.02 0.38 0.00 0.00
-3.0: 0.94 0.02 0.72 0.00 0.00
-2.8: 1.09 0.02 0.86 0.00 0.00
-2.6: 1.15 0.01 0.91 0.00 0.00
-2.4: 0.96 0.02 0.74 0.00 0.00
-2.2: 1.08 0.04 0.84 0.01 0.00
-2.0: 1.37 0.03 1.11 0.00 0.00
-1.8: 1.11 0.02 0.90 0.00 0.00
-1.6: 0.79 0.01 0.65 0.00 0.00
-1.4: 0.57 0.00 0.47 0.00 0.00
-1.2: 0.21 0.00 0.17 0.00 0.00
-1.0: 0.02 0.01 0.01 0.00 0.00
-0.8: 0.18 0.09 0.05 0.00 0.00
-0.6: 0.13 0.07 0.03 0.00 0.00
-0.4: 0.15 0.08 0.03 0.00 0.00
-0.2: 0.33 0.18 0.07 0.00 0.00
0.0: 0.15 0.08 0.03 0.00 0.00
0.2: 0.01 0.01 0.00 0.00 0.00
6.6: 0.02 0.00 0.00 0.00 0.00
6.8: 0.03 0.00 0.00 0.00 0.00
7.0: 0.06 0.00 0.00 0.00 0.00
7.2: 0.05 0.00 0.00 0.00 0.00
7.4: 0.04 0.00 0.00 0.00 0.00
7.6: 0.07 0.00 0.00 0.00 0.00
7.8: 0.06 0.00 0.00 0.00 0.00
8.0: 0.09 0.00 0.01 0.00 0.00
8.2: 0.07 0.00 0.01 0.00 0.00
8.4: 0.09 0.00 0.01 0.00 0.00
8.6: 0.09 0.00 0.01 0.00 0.00
8.8: 0.10 0.00 0.01 0.00 0.00
9.0: 0.13 0.00 0.01 0.00 0.01
9.2: 0.16 0.00 0.01 0.00 0.01
9.4: 0.16 0.00 0.01 0.00 0.01
9.6: 0.17 0.00 0.02 0.00 0.01
9.8: 0.20 0.00 0.02 0.00 0.03
10.0: 0.25 0.00 0.02 0.00 0.04
10.2: 0.27 0.00 0.02 0.00 0.04
10.4: 0.31 0.00 0.03 0.00 0.06
10.6: 0.30 0.00 0.03 0.00 0.06
10.8: 0.31 0.00 0.03 0.00 0.05
11.0: 0.35 0.00 0.03 0.00 0.06
11.2: 0.36 0.00 0.04 0.00 0.06
11.4: 0.32 0.00 0.03 0.01 0.05
11.6: 0.35 0.00 0.04 0.01 0.06
11.8: 0.37 0.00 0.04 0.01 0.08
12.0: 0.38 0.00 0.04 0.01 0.09
12.2: 0.37 0.00 0.04 0.01 0.08
12.4: 0.43 0.01 0.04 0.01 0.10
12.6: 0.44 0.00 0.04 0.01 0.12
12.8: 0.42 0.00 0.04 0.01 0.11
13.0: 0.35 0.00 0.03 0.01 0.07
13.2: 0.30 0.00 0.03 0.01 0.05
13.4: 0.29 0.00 0.03 0.01 0.04
13.6: 0.31 0.00 0.03 0.01 0.04
13.8: 0.32 0.00 0.03 0.02 0.04
14.0: 0.35 0.00 0.03 0.02 0.04

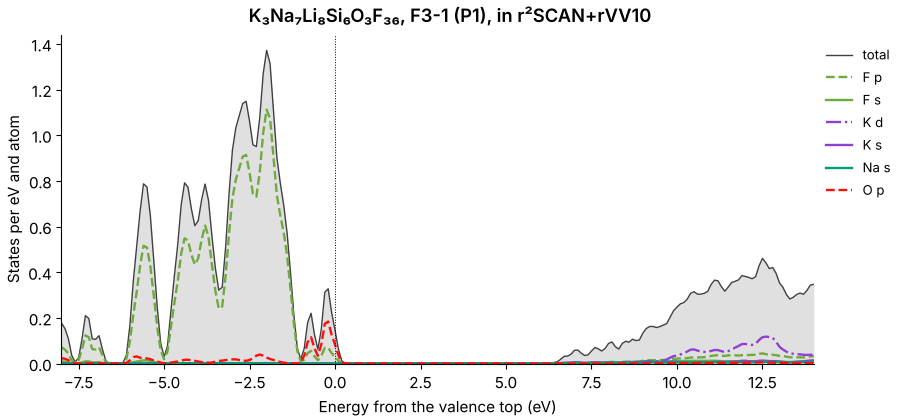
Density of states of F3-1, smeared by 0.1 eV. The gap on the k-mesh is 6.43 eV. The valence top has most weight on O p, and the conduction bottom on K s. No bands along a path were calculated for this cell of 63 atoms.

F3-50, an ordering of polymorph F3, has 63 atoms in the cell that was calculated.
Relaxed:
P1; a 7.438, b 10.497, c 10.665, α 117.1, β 98.0, γ 92.7
K 0.506 0.349 0.594
K 0.714 0.762 0.751
K 0.969 0.289 0.696
Na 0.467 0.624 0.393
Na 0.121 0.883 0.951
Na 0.147 0.272 0.254
Na 0.614 0.386 0.053
Na 0.465 0.056 0.718
Na 0.315 0.598 0.870
Na 0.950 0.639 0.322
Li 0.176 0.739 0.141
Li 0.809 0.103 0.341
Li 0.988 0.085 0.866
Li 0.408 0.004 0.199
Li 0.348 0.143 0.995
Li 0.614 0.800 0.136
Li 0.723 0.089 0.069
Li 0.117 0.863 0.632
Si 0.164 0.573 0.567
Si 0.765 0.401 0.385
Si 0.752 0.945 0.515
Si 0.180 0.440 0.047
Si 0.838 0.578 0.951
Si 0.122 0.009 0.417
O 0.052 0.536 0.986
O 0.914 0.026 0.470
O 0.973 0.496 0.446
F 0.369 0.658 0.690
F 0.328 0.347 0.106
F 0.585 0.863 0.564
F 0.320 0.990 0.348
F 0.624 0.639 0.926
F 0.555 0.301 0.319
F 0.783 0.612 0.113
F 0.209 0.182 0.536
F 0.647 0.837 0.343
F 0.323 0.415 0.925
F 0.295 0.461 0.455
F 0.697 0.490 0.287
F 0.320 0.596 0.172
F 0.726 0.407 0.879
F 0.620 0.080 0.543
F 0.671 0.525 0.520
F 0.210 0.692 0.501
F 0.218 0.961 0.542
F 0.272 0.086 0.113
F 0.343 0.801 0.064
F 0.572 0.148 0.952
F 0.884 0.000 0.953
F 0.205 0.007 0.817
F 0.650 0.993 0.173
F 0.879 0.812 0.514
F 0.058 0.277 0.931
F 0.930 0.754 0.017
F 0.040 0.065 0.293
F 0.153 0.470 0.650
F 0.836 0.267 0.237
F 0.060 0.829 0.297
F 0.841 0.041 0.697
F 0.852 0.546 0.784
F 0.809 0.301 0.474
F 0.064 0.708 0.693
F 0.059 0.450 0.172
K has 7 to 10 O/F at 2.54–3.04 Å (uncounted ones from 3.09); Na has 5 to 7 O/F at 2.17–2.66 Å; Li has 4 or 5 O/F at 1.76–2.16 Å; Si has 6 O/F at 1.66–1.77 Å.
By those neighbours, the K polyhedra share corners, edges and faces with one another and form chains; the Na polyhedra share corners and edges with one another and form a three-dimensional network; the Li polyhedra share corners and edges with one another and form chains; the Si polyhedra share corners with one another and form isolated groups. All the bonds between cations and anions together form a three-dimensional network.
Volume 11.56 Å³/atom. Energy +7.9 meV/atom above DFT's lowest, where the learned potential had +9.2 above its own lowest of these.
On the final k-mesh, 3×3×3, the largest force is 0.026 eV/Å.
The gap is 6.26 eV, and direct to within 0.005 eV.
The valence top lies at k = (0.000, -0.333, 0.333) in the calculated cell's axes, and is 72% O p and 27% F p. Its inverse masses along x, y and z are 0.30, 0.00 and 0.01 per electron mass.
The conduction bottom lies at k = (0.000, 0.000, 0.000) in the calculated cell's axes, and is 32% K s, 27% F s, 19% Na s, 11% Si s and 3% F p. Its inverse masses along x, y and z are 1.45, 1.47 and 1.36 per electron mass.
The relaxation and the bands in r²SCAN+rVV10 took 8625 s on 16 CPU cores (AMD EPYC), not counting earlier runs of it.
In our DFT code, on that code's own k-mesh, r²SCAN without rVV10 gives a gap of 6.39 eV and the hybrid with 53.2% exact exchange 11.57 eV. That share is 1/ε∞, with ε∞ = 1.88 from r²SCAN's linear response for F1-1, since this one's own ε∞ wasn't calculated. Adding the shift gives 11.44 eV.

F3-9, an ordering of polymorph F3, has 63 atoms in the cell that was calculated.
Relaxed:
P1; a 7.385, b 10.461, c 10.718, α 116.8, β 95.5, γ 95.1
K 0.486 0.354 0.603
K 0.738 0.742 0.744
K 0.982 0.280 0.694
Na 0.488 0.617 0.374
Na 0.757 0.075 0.341
Na 0.508 0.075 0.747
Na 0.539 0.766 0.118
Na 0.216 0.650 0.848
Na 0.134 0.879 0.620
Na 0.964 0.612 0.297
Li 0.122 0.754 0.146
Li 0.063 0.962 0.075
Li 0.021 0.085 0.881
Li 0.134 0.302 0.268
Li 0.636 0.373 0.054
Li 0.390 0.041 0.188
Li 0.364 0.168 0.012
Li 0.734 0.087 0.067
Si 0.175 0.561 0.545
Si 0.775 0.381 0.379
Si 0.767 0.932 0.522
Si 0.185 0.454 0.043
Si 0.810 0.565 0.965
Si 0.146 0.016 0.416
O 0.008 0.549 0.050
O 0.948 0.008 0.483
O 0.982 0.482 0.429
F 0.380 0.647 0.663
F 0.374 0.366 0.046
F 0.584 0.861 0.572
F 0.346 0.021 0.347
F 0.609 0.596 0.892
F 0.571 0.266 0.313
F 0.699 0.582 0.105
F 0.164 0.195 0.477
F 0.646 0.860 0.356
F 0.251 0.463 0.900
F 0.301 0.442 0.433
F 0.716 0.440 0.254
F 0.328 0.615 0.155
F 0.724 0.384 0.882
F 0.669 0.088 0.576
F 0.668 0.513 0.493
F 0.226 0.675 0.474
F 0.279 0.039 0.567
F 0.227 0.139 0.135
F 0.247 0.837 0.056
F 0.607 0.174 0.979
F 0.897 0.986 0.956
F 0.249 0.041 0.835
F 0.603 0.978 0.129
F 0.849 0.772 0.481
F 0.059 0.287 0.940
F 0.873 0.749 0.047
F 0.026 0.992 0.259
F 0.154 0.463 0.633
F 0.868 0.236 0.250
F 0.139 0.831 0.341
F 0.874 0.997 0.697
F 0.903 0.550 0.822
F 0.805 0.312 0.494
F 0.072 0.694 0.670
F 0.141 0.436 0.188
K has 8 to 10 O/F at 2.56–3.11 Å (uncounted ones from 3.15); Na has 5 to 8 O/F at 2.17–2.60 Å (uncounted ones from 2.61); Li has 4 or 5 O/F at 1.80–2.36 Å (uncounted ones from 2.22); Si has 6 O/F at 1.67–1.78 Å.
By those neighbours, the K polyhedra share corners, edges and faces with one another and form sheets; the Na polyhedra share corners and edges with one another and form sheets; the Li polyhedra share corners and edges with one another and form chains; the Si polyhedra share corners with one another and form isolated groups. All the bonds between cations and anions together form a three-dimensional network.
Volume 11.55 Å³/atom. Energy +4.2 meV/atom above DFT's lowest, where the learned potential had +5.9 above its own lowest of these.
On the final k-mesh, 3×3×3, the largest force is 0.022 eV/Å.
The gap is 6.42 eV, and direct to within 0.005 eV.
The valence top lies at k = (0.000, -0.333, 0.333) in the calculated cell's axes, and is 70% O p and 29% F p. Its inverse masses along x, y and z are 0.34, 0.00 and 0.01 per electron mass.
The conduction bottom lies at k = (0.000, 0.000, 0.000) in the calculated cell's axes, and is 33% K s, 27% F s, 18% Na s, 11% Si s and 3% F p. Its inverse masses along x, y and z are 1.45, 1.49 and 1.38 per electron mass.
The relaxation and the bands in r²SCAN+rVV10 took 7968 s on 16 CPU cores (Intel(R) Xeon(R) Processor).
In our DFT code, on that code's own k-mesh, r²SCAN without rVV10 gives a gap of 6.56 eV and the hybrid with 53.2% exact exchange 11.74 eV. That share is 1/ε∞, with ε∞ = 1.88 from r²SCAN's linear response for F1-1, since this one's own ε∞ wasn't calculated. Adding the shift gives 11.61 eV.

S109, an ordered state, has 63 atoms in the cell that was calculated.
Relaxed:
P1; a 8.194, b 9.733, c 9.901, α 86.2, β 81.6, γ 77.2
K 0.157 0.446 0.651
K 0.646 0.461 0.777
K 0.352 0.854 0.700
Na 0.393 0.321 0.218
Na 0.111 0.751 0.305
Na 0.531 0.699 0.077
Na 0.589 0.932 0.343
Na 0.873 0.617 0.173
Na 0.951 0.128 0.823
Na 0.876 0.144 0.243
Li 0.925 0.400 0.025
Li 0.906 0.414 0.370
Li 0.268 0.272 0.922
Li 0.884 0.672 0.852
Li 0.296 0.040 0.167
Li 0.813 0.653 0.516
Li 0.526 0.236 0.463
Li 0.584 0.040 0.017
Si 0.234 0.589 0.987
Si 0.513 0.589 0.441
Si 0.924 0.945 0.561
Si 0.988 0.885 0.051
Si 0.599 0.108 0.723
Si 0.150 0.139 0.461
O 0.113 0.726 0.076
O 0.807 0.016 0.690
O 0.998 0.043 0.443
F 0.700 0.494 0.487
F 0.397 0.200 0.757
F 0.121 0.625 0.852
F 0.863 0.370 0.207
F 0.046 0.301 0.882
F 0.976 0.582 0.374
F 0.110 0.478 0.063
F 0.359 0.541 0.115
F 0.850 0.824 0.969
F 0.378 0.175 0.058
F 0.656 0.187 0.852
F 0.421 0.570 0.603
F 0.350 0.443 0.900
F 0.334 0.688 0.399
F 0.996 0.286 0.501
F 0.381 0.679 0.908
F 0.574 0.736 0.488
F 0.499 0.912 0.144
F 0.831 0.853 0.480
F 0.098 0.928 0.904
F 0.544 0.034 0.590
F 0.853 0.621 0.687
F 0.612 0.616 0.282
F 0.865 0.860 0.206
F 0.072 0.825 0.610
F 0.852 0.050 0.041
F 0.773 0.564 0.980
F 0.144 0.093 0.629
F 0.293 0.239 0.473
F 0.156 0.190 0.292
F 0.639 0.244 0.614
F 0.466 0.439 0.397
F 0.307 0.999 0.419
F 0.103 0.966 0.144
F 0.551 0.979 0.834
F 0.605 0.156 0.302
K has 8 or 9 F at 2.58–3.12 Å; Na has 5 to 7 O/F at 2.12–2.66 Å (uncounted ones from 2.70); Li has 4 or 5 F at 1.77–2.20 Å (uncounted ones from 2.25); Si has 4 or 6 O/F at 1.57–1.75 Å.
By those neighbours, the K polyhedra share corners and edges with one another and form chains; the Na polyhedra share corners, edges and faces with one another and form sheets; the Li polyhedra share corners and edges with one another and form isolated groups and chains; the Si polyhedra share corners with one another and form isolated groups. All the bonds between cations and anions together form a three-dimensional network.
Volume 12.09 Å³/atom. Energy +8.0 meV/atom above DFT's lowest, where the learned potential had +4.8 above its own lowest of these.
On the final k-mesh, 3×3×3, the largest force is 0.022 eV/Å.
The gap is 6.58 eV, and direct.
The valence top lies at k = (0.000, 0.000, 0.000) in the calculated cell's axes, and is 72% O p and 27% F p. Its inverse masses along x, y and z are 0.00, 0.01 and 0.00 per electron mass.
The conduction bottom lies at k = (0.000, 0.000, 0.000) in the calculated cell's axes, and is 30% K s, 28% F s, 16% Na s, 13% Si s and 5% O s. Its inverse masses along x, y and z are 1.53, 1.55 and 1.55 per electron mass.
The relaxation and the bands in r²SCAN+rVV10 took 6696 s on 16 CPU cores (AMD EPYC).
In our DFT code, on that code's own k-mesh, r²SCAN without rVV10 gives a gap of 6.70 eV and the hybrid with 53.2% exact exchange 11.92 eV. That share is 1/ε∞, with ε∞ = 1.88 from r²SCAN's linear response for F1-1, since this one's own ε∞ wasn't calculated. Adding the shift gives 11.80 eV.

S15, an ordered state, has 63 atoms in the cell that was calculated.
Its relaxation, from the learned potential's structure, with the volume in Å³/atom, the pressure in GPa, the largest force in eV/Å and the energy in meV/atom above the last step's:
11.749 +0.89 0.400 +1.53
11.516 +1.70 0.408 +1.41
11.585 +0.03 0.035 0.00
Relaxed:
P1; a 7.424, b 10.427, c 10.838, α 118.0, β 96.8, γ 93.2
K 0.503 0.353 0.589
K 0.732 0.761 0.767
K 0.454 0.139 0.744
Na 0.493 0.648 0.424
Na 0.145 0.315 0.244
Na 0.667 0.357 0.069
Na 0.570 0.767 0.142
Na 0.274 0.616 0.864
Na 0.955 0.648 0.333
Na 0.979 0.286 0.662
Li 0.123 0.728 0.112
Li 0.078 0.956 0.069
Li 0.800 0.090 0.343
Li 0.978 0.089 0.872
Li 0.399 0.020 0.198
Li 0.341 0.126 0.989
Li 0.725 0.078 0.079
Li 0.138 0.872 0.643
Si 0.172 0.573 0.565
Si 0.776 0.403 0.388
Si 0.764 0.957 0.532
Si 0.178 0.433 0.021
Si 0.808 0.551 0.938
Si 0.124 0.002 0.409
O 0.025 0.527 0.982
O 0.917 0.019 0.463
O 0.987 0.494 0.437
F 0.375 0.655 0.688
F 0.345 0.339 0.056
F 0.606 0.894 0.603
F 0.323 0.991 0.343
F 0.592 0.596 0.901
F 0.567 0.302 0.326
F 0.756 0.588 0.101
F 0.198 0.182 0.521
F 0.654 0.821 0.369
F 0.218 0.348 0.849
F 0.309 0.464 0.453
F 0.702 0.499 0.300
F 0.347 0.574 0.066
F 0.710 0.375 0.872
F 0.628 0.082 0.532
F 0.692 0.527 0.529
F 0.222 0.699 0.507
F 0.220 0.958 0.531
F 0.255 0.113 0.129
F 0.268 0.829 0.056
F 0.576 0.124 0.966
F 0.900 0.999 0.970
F 0.194 0.026 0.819
F 0.637 0.994 0.180
F 0.895 0.831 0.544
F 0.020 0.292 0.993
F 0.882 0.736 0.005
F 0.032 0.041 0.275
F 0.152 0.461 0.638
F 0.838 0.272 0.229
F 0.067 0.818 0.290
F 0.860 0.082 0.704
F 0.837 0.512 0.772
F 0.826 0.296 0.467
F 0.066 0.701 0.689
F 0.157 0.511 0.197
K has 7 to 10 F at 2.54–3.09 Å (uncounted ones from 3.11); Na has 5 to 7 O/F at 2.15–2.71 Å (uncounted ones from 2.67); Li has 4 or 5 O/F at 1.77–2.12 Å; Si has 6 O/F at 1.68–1.76 Å.
By those neighbours, the K polyhedra share corners and faces with one another and form chains; the Na polyhedra share corners, edges and faces with one another and form chains; the Li polyhedra share corners and edges with one another and form chains; the Si polyhedra share corners with one another and form isolated groups. All the bonds between cations and anions together form a three-dimensional network.

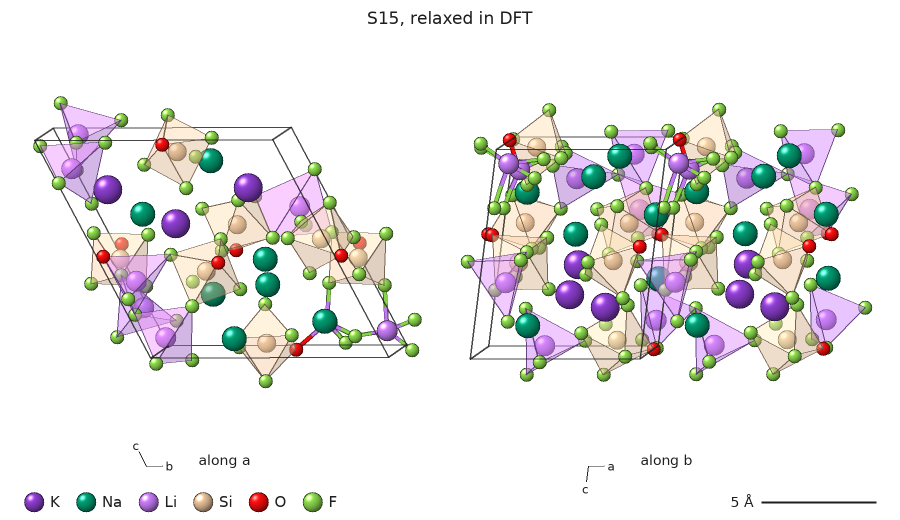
S15, relaxed in DFT, seen along a (left) and along b (right), with its conventional cell outlined. Polyhedra are drawn round Li and Si where four to nine neighbours enclose it, and the bonds of K and Na are left out.

Volume 11.59 Å³/atom. Energy +1.5 meV/atom above DFT's lowest, where the learned potential had +1.9 above its own lowest of these.
On the final k-mesh, 3×3×3, the largest force is 0.035 eV/Å.
The gap is 6.63 eV, and direct.
The valence top lies at k = (0.000, 0.000, 0.000) in the calculated cell's axes, and is 72% O p and 28% F p. Its inverse masses along x, y and z are 0.19, 0.00 and 0.00 per electron mass.
The conduction bottom lies at k = (0.000, 0.000, 0.000) in the calculated cell's axes, and is 31% K s, 29% F s, 18% Na s, 12% Si s and 3% O s. Its inverse masses along x, y and z are 1.55, 1.57 and 1.61 per electron mass.
The relaxation and the bands in r²SCAN+rVV10 took 3548 s on 16 CPU cores (AMD EPYC).
In our DFT code, on that code's own k-mesh, r²SCAN without rVV10 gives a gap of 6.75 eV and the hybrid with 53.2% exact exchange 11.99 eV. That share is 1/ε∞, with ε∞ = 1.88 from r²SCAN's linear response for F1-1, since this one's own ε∞ wasn't calculated. Adding the shift gives 11.87 eV.
The density of states per eV and atom, smeared by 0.1 eV, against the energy in eV from the valence top. An orbital's share counts only what lies in the atoms' spheres. Energies with no states are left out. Columns: total, O p, F p, Si s, Si p, K d.
-8.0: 0.22 0.03 0.09 0.05 0.00 0.00
-7.8: 0.17 0.02 0.07 0.04 0.00 0.00
-7.6: 0.01 0.00 0.00 0.00 0.00 0.00
-7.4: 0.03 0.00 0.02 0.01 0.00 0.00
-7.2: 0.17 0.00 0.10 0.03 0.00 0.00
-7.0: 0.21 0.00 0.13 0.03 0.00 0.00
-6.8: 0.06 0.00 0.04 0.01 0.00 0.00
-6.0: 0.05 0.01 0.02 0.00 0.01 0.00
-5.8: 0.35 0.02 0.21 0.00 0.04 0.00
-5.6: 0.73 0.03 0.46 0.00 0.08 0.00
-5.4: 0.77 0.02 0.50 0.00 0.08 0.00
-5.2: 0.44 0.01 0.29 0.00 0.04 0.00
-5.0: 0.04 0.00 0.03 0.00 0.00 0.00
-4.8: 0.07 0.00 0.05 0.00 0.00 0.00
-4.6: 0.39 0.01 0.27 0.00 0.01 0.00
-4.4: 0.78 0.02 0.54 0.00 0.01 0.00
-4.2: 0.75 0.02 0.52 0.00 0.00 0.00
-4.0: 0.58 0.01 0.42 0.00 0.00 0.00
-3.8: 0.71 0.01 0.54 0.00 0.00 0.00
-3.6: 0.76 0.01 0.59 0.00 0.00 0.00
-3.4: 0.36 0.01 0.28 0.00 0.00 0.00
-3.2: 0.34 0.01 0.25 0.00 0.00 0.00
-3.0: 0.79 0.02 0.60 0.00 0.00 0.00
-2.8: 1.02 0.01 0.81 0.00 0.00 0.00
-2.6: 1.14 0.01 0.92 0.00 0.00 0.00
-2.4: 0.96 0.02 0.76 0.00 0.00 0.00
-2.2: 0.92 0.03 0.70 0.00 0.00 0.00
-2.0: 1.27 0.04 1.01 0.00 0.00 0.00
-1.8: 1.26 0.02 1.03 0.00 0.00 0.00
-1.6: 0.94 0.01 0.77 0.00 0.00 0.00
-1.4: 0.67 0.00 0.55 0.00 0.00 0.00
-1.2: 0.42 0.00 0.35 0.00 0.00 0.00
-1.0: 0.13 0.00 0.10 0.00 0.00 0.00
-0.8: 0.06 0.03 0.02 0.00 0.00 0.00
-0.6: 0.18 0.10 0.05 0.00 0.00 0.00
-0.4: 0.26 0.14 0.06 0.00 0.00 0.00
-0.2: 0.22 0.12 0.05 0.00 0.00 0.00
0.0: 0.21 0.12 0.05 0.00 0.00 0.00
0.2: 0.01 0.01 0.00 0.00 0.00 0.00
6.8: 0.01 0.00 0.00 0.00 0.00 0.00
7.0: 0.03 0.00 0.00 0.00 0.00 0.00
7.2: 0.04 0.00 0.00 0.00 0.00 0.00
7.4: 0.06 0.00 0.00 0.00 0.00 0.00
7.6: 0.05 0.00 0.00 0.00 0.00 0.00
7.8: 0.06 0.00 0.00 0.00 0.00 0.00
8.0: 0.07 0.00 0.01 0.00 0.00 0.00
8.2: 0.07 0.00 0.01 0.00 0.00 0.00
8.4: 0.09 0.00 0.01 0.00 0.00 0.00
8.6: 0.10 0.00 0.01 0.00 0.00 0.00
8.8: 0.10 0.00 0.01 0.00 0.00 0.00
9.0: 0.12 0.00 0.01 0.00 0.00 0.00
9.2: 0.13 0.00 0.01 0.00 0.00 0.01
9.4: 0.15 0.00 0.01 0.00 0.00 0.01
9.6: 0.19 0.00 0.02 0.00 0.00 0.02
9.8: 0.19 0.00 0.02 0.00 0.00 0.02
10.0: 0.27 0.00 0.02 0.01 0.00 0.04
10.2: 0.26 0.00 0.02 0.01 0.00 0.04
10.4: 0.29 0.00 0.02 0.01 0.00 0.06
10.6: 0.32 0.00 0.03 0.01 0.00 0.07
10.8: 0.33 0.00 0.03 0.01 0.00 0.07
11.0: 0.33 0.00 0.03 0.02 0.00 0.06
11.2: 0.34 0.00 0.03 0.03 0.00 0.06
11.4: 0.35 0.00 0.04 0.03 0.01 0.06
11.6: 0.32 0.00 0.04 0.03 0.01 0.05
11.8: 0.35 0.00 0.04 0.03 0.01 0.06
12.0: 0.34 0.00 0.03 0.02 0.01 0.07
12.2: 0.41 0.00 0.04 0.02 0.01 0.09
12.4: 0.38 0.00 0.04 0.02 0.01 0.08
12.6: 0.41 0.00 0.04 0.02 0.01 0.09
12.8: 0.35 0.00 0.03 0.01 0.01 0.09
13.0: 0.32 0.00 0.03 0.01 0.01 0.08
13.2: 0.34 0.00 0.03 0.01 0.01 0.08
13.4: 0.36 0.00 0.03 0.01 0.01 0.07
13.6: 0.33 0.00 0.03 0.01 0.01 0.05
13.8: 0.35 0.00 0.03 0.01 0.02 0.05
14.0: 0.36 0.00 0.03 0.00 0.02 0.04

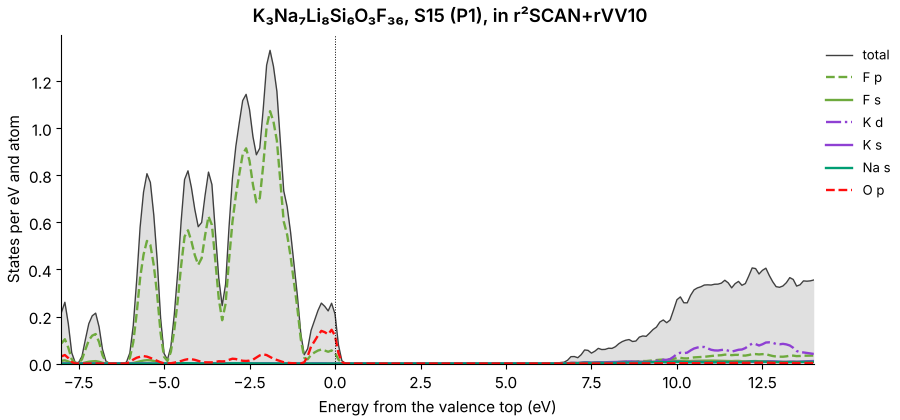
Density of states of S15, smeared by 0.1 eV. The gap on the k-mesh is 6.63 eV. The valence top has most weight on O p, and the conduction bottom on K s. No bands along a path were calculated for this cell of 63 atoms.

S18, an ordered state, has 63 atoms in the cell that was calculated.
Its relaxation, from the learned potential's structure, with the volume in Å³/atom, the pressure in GPa, the largest force in eV/Å and the energy in meV/atom above the last step's:
11.688 +0.88 0.405 +1.53
11.456 +1.70 0.412 +1.37
11.526 -0.01 0.036 0.00
Relaxed:
P1; a 7.428, b 10.403, c 10.840, α 118.1, β 97.9, γ 92.6
K 0.506 0.354 0.591
K 0.713 0.760 0.768
K 0.443 0.135 0.744
Na 0.469 0.644 0.405
Na 0.137 0.298 0.256
Na 0.678 0.351 0.073
Na 0.582 0.765 0.136
Na 0.271 0.594 0.866
Na 0.961 0.649 0.332
Na 0.972 0.283 0.663
Li 0.094 0.755 0.106
Li 0.136 0.936 0.968
Li 0.791 0.096 0.348
Li 0.973 0.099 0.881
Li 0.383 0.010 0.194
Li 0.359 0.143 0.001
Li 0.736 0.070 0.080
Li 0.126 0.870 0.647
Si 0.165 0.573 0.573
Si 0.767 0.408 0.390
Si 0.758 0.958 0.534
Si 0.185 0.442 0.035
Si 0.805 0.541 0.940
Si 0.116 0.008 0.415
O 0.027 0.540 0.004
O 0.912 0.029 0.474
O 0.981 0.496 0.442
F 0.365 0.652 0.701
F 0.357 0.343 0.058
F 0.600 0.892 0.599
F 0.310 0.987 0.343
F 0.581 0.562 0.886
F 0.557 0.309 0.324
F 0.745 0.576 0.100
F 0.210 0.181 0.542
F 0.647 0.829 0.368
F 0.206 0.355 0.858
F 0.302 0.464 0.462
F 0.699 0.505 0.302
F 0.354 0.579 0.075
F 0.732 0.359 0.874
F 0.623 0.088 0.541
F 0.685 0.533 0.531
F 0.220 0.701 0.520
F 0.209 0.946 0.525
F 0.259 0.108 0.122
F 0.263 0.821 0.036
F 0.584 0.117 0.964
F 0.905 0.991 0.963
F 0.191 0.015 0.835
F 0.628 0.995 0.183
F 0.888 0.828 0.539
F 0.030 0.300 0.010
F 0.850 0.727 0.003
F 0.032 0.073 0.302
F 0.140 0.457 0.640
F 0.829 0.274 0.232
F 0.039 0.829 0.285
F 0.859 0.078 0.709
F 0.845 0.504 0.778
F 0.814 0.300 0.470
F 0.057 0.702 0.696
F 0.183 0.517 0.214
K has 7 to 10 F at 2.51–3.05 Å (uncounted ones from 3.08); Na has 5 to 7 O/F at 2.16–2.70 Å (uncounted ones from 2.68); Li has 4 or 5 O/F at 1.75–2.11 Å; Si has 6 O/F at 1.67–1.77 Å.
By those neighbours, the K polyhedra share corners, edges and faces with one another and form chains; the Na polyhedra share corners and edges with one another and form chains; the Li polyhedra share corners and edges with one another and form chains; the Si polyhedra share corners with one another and form isolated groups. All the bonds between cations and anions together form a three-dimensional network.

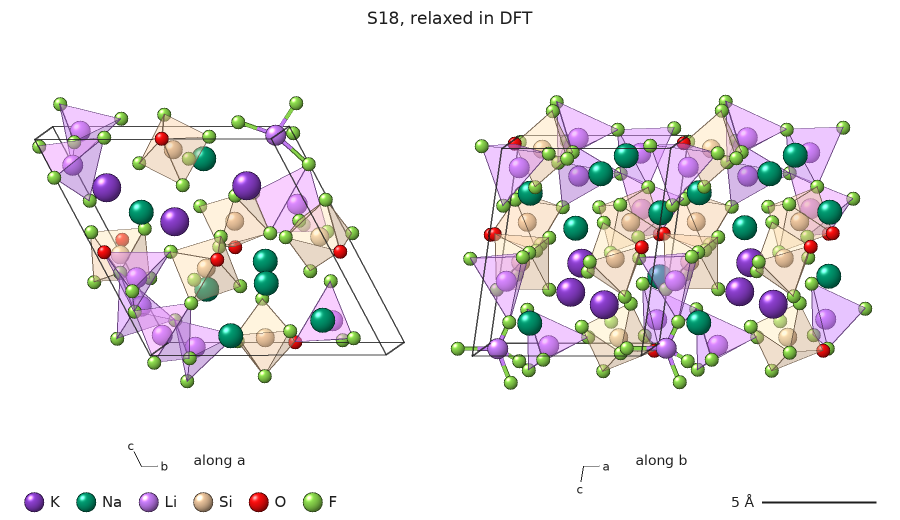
S18, relaxed in DFT, seen along a (left) and along b (right), with its conventional cell outlined. Polyhedra are drawn round Li and Si where four to nine neighbours enclose it, and the bonds of K and Na are left out.

Volume 11.53 Å³/atom. Energy +1.1 meV/atom above DFT's lowest, where the learned potential had +2.0 above its own lowest of these.
On the final k-mesh, 3×3×3, the largest force is 0.036 eV/Å.
The gap is 6.58 eV, and direct.
The valence top lies at k = (0.000, 0.000, 0.000) in the calculated cell's axes, and is 72% O p and 28% F p. Its inverse masses along x, y and z are 0.21, 0.01 and 0.01 per electron mass.
The conduction bottom lies at k = (0.000, 0.000, 0.000) in the calculated cell's axes, and is 32% K s, 29% F s, 18% Na s, 12% Si s and 3% O s. Its inverse masses along x, y and z are 1.56, 1.60 and 1.61 per electron mass.
The relaxation and the bands in r²SCAN+rVV10 took 5377 s on 16 CPU cores (AMD EPYC).
In our DFT code, on that code's own k-mesh, r²SCAN without rVV10 gives a gap of 6.70 eV and the hybrid with 53.2% exact exchange 11.94 eV. That share is 1/ε∞, with ε∞ = 1.88 from r²SCAN's linear response for F1-1, since this one's own ε∞ wasn't calculated. Adding the shift gives 11.82 eV.
The density of states per eV and atom, smeared by 0.1 eV, against the energy in eV from the valence top. An orbital's share counts only what lies in the atoms' spheres. Energies with no states are left out. Columns: total, O p, F p, Si s, Si p, K d.
-8.0: 0.21 0.03 0.08 0.05 0.00 0.00
-7.8: 0.15 0.02 0.06 0.03 0.00 0.00
-7.6: 0.01 0.00 0.00 0.00 0.00 0.00
-7.4: 0.10 0.00 0.06 0.02 0.00 0.00
-7.2: 0.15 0.00 0.09 0.02 0.00 0.00
-7.0: 0.18 0.00 0.11 0.03 0.00 0.00
-6.8: 0.04 0.00 0.02 0.01 0.00 0.00
-6.0: 0.12 0.01 0.07 0.00 0.01 0.00
-5.8: 0.47 0.02 0.30 0.00 0.05 0.00
-5.6: 0.74 0.03 0.48 0.00 0.08 0.00
-5.4: 0.67 0.02 0.44 0.00 0.07 0.00
-5.2: 0.35 0.01 0.24 0.00 0.04 0.00
-5.0: 0.05 0.00 0.03 0.00 0.00 0.00
-4.8: 0.17 0.00 0.12 0.00 0.00 0.00
-4.6: 0.52 0.01 0.36 0.00 0.01 0.00
-4.4: 0.74 0.01 0.51 0.00 0.01 0.00
-4.2: 0.67 0.02 0.47 0.00 0.00 0.00
-4.0: 0.60 0.01 0.44 0.00 0.00 0.00
-3.8: 0.72 0.01 0.55 0.00 0.00 0.00
-3.6: 0.71 0.01 0.55 0.00 0.00 0.00
-3.4: 0.33 0.01 0.25 0.00 0.00 0.00
-3.2: 0.47 0.01 0.35 0.00 0.00 0.00
-3.0: 0.98 0.02 0.76 0.00 0.00 0.00
-2.8: 1.16 0.01 0.91 0.00 0.00 0.00
-2.6: 1.12 0.01 0.89 0.00 0.00 0.00
-2.4: 0.89 0.02 0.70 0.00 0.00 0.00
-2.2: 1.00 0.03 0.78 0.00 0.00 0.00
-2.0: 1.31 0.03 1.05 0.00 0.00 0.00
-1.8: 1.16 0.02 0.94 0.00 0.00 0.00
-1.6: 0.94 0.01 0.78 0.00 0.00 0.00
-1.4: 0.59 0.00 0.48 0.00 0.00 0.00
-1.2: 0.15 0.00 0.13 0.00 0.00 0.00
-1.0: 0.10 0.02 0.06 0.00 0.00 0.00
-0.8: 0.12 0.06 0.03 0.00 0.00 0.00
-0.6: 0.12 0.06 0.03 0.00 0.00 0.00
-0.4: 0.26 0.14 0.06 0.00 0.00 0.00
-0.2: 0.25 0.14 0.05 0.00 0.00 0.00
0.0: 0.15 0.09 0.03 0.00 0.00 0.00
0.2: 0.01 0.01 0.00 0.00 0.00 0.00
6.6: 0.01 0.00 0.00 0.00 0.00 0.00
6.8: 0.02 0.00 0.00 0.00 0.00 0.00
7.0: 0.03 0.00 0.00 0.00 0.00 0.00
7.2: 0.05 0.00 0.00 0.00 0.00 0.00
7.4: 0.05 0.00 0.00 0.00 0.00 0.00
7.6: 0.06 0.00 0.00 0.00 0.00 0.00
7.8: 0.06 0.00 0.00 0.00 0.00 0.00
8.0: 0.07 0.00 0.01 0.00 0.00 0.00
8.2: 0.07 0.00 0.01 0.00 0.00 0.00
8.4: 0.11 0.00 0.01 0.00 0.00 0.00
8.6: 0.11 0.00 0.01 0.00 0.00 0.00
8.8: 0.11 0.00 0.01 0.00 0.00 0.00
9.0: 0.12 0.00 0.01 0.00 0.00 0.01
9.2: 0.16 0.00 0.01 0.00 0.00 0.01
9.4: 0.18 0.00 0.02 0.00 0.00 0.02
9.6: 0.16 0.00 0.01 0.00 0.00 0.01
9.8: 0.21 0.00 0.02 0.01 0.00 0.03
10.0: 0.27 0.00 0.02 0.01 0.00 0.04
10.2: 0.30 0.00 0.03 0.01 0.00 0.05
10.4: 0.31 0.00 0.03 0.01 0.00 0.06
10.6: 0.29 0.00 0.02 0.01 0.00 0.06
10.8: 0.36 0.00 0.03 0.02 0.00 0.08
11.0: 0.34 0.00 0.03 0.02 0.00 0.07
11.2: 0.31 0.00 0.03 0.03 0.00 0.05
11.4: 0.35 0.00 0.04 0.03 0.01 0.06
11.6: 0.34 0.00 0.04 0.03 0.01 0.05
11.8: 0.34 0.00 0.04 0.03 0.01 0.06
12.0: 0.36 0.00 0.04 0.03 0.01 0.07
12.2: 0.41 0.00 0.04 0.03 0.01 0.08
12.4: 0.41 0.00 0.04 0.02 0.01 0.08
12.6: 0.38 0.00 0.04 0.02 0.01 0.09
12.8: 0.34 0.00 0.03 0.01 0.01 0.09
13.0: 0.34 0.00 0.03 0.01 0.01 0.09
13.2: 0.35 0.00 0.03 0.01 0.01 0.08
13.4: 0.32 0.00 0.03 0.01 0.01 0.05
13.6: 0.32 0.00 0.03 0.01 0.01 0.04
13.8: 0.34 0.00 0.03 0.00 0.02 0.04
14.0: 0.35 0.00 0.03 0.00 0.02 0.04

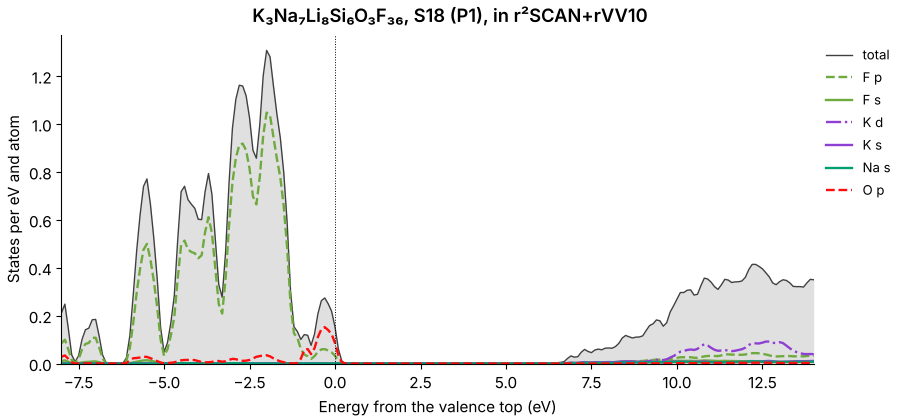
Density of states of S18, smeared by 0.1 eV. The gap on the k-mesh is 6.58 eV. The valence top has most weight on O p, and the conduction bottom on K s. No bands along a path were calculated for this cell of 63 atoms.

S187, an ordered state, has 63 atoms in the cell that was calculated.
Relaxed:
P1; a 7.806, b 10.036, c 10.065, α 90.8, β 93.0, γ 100.1
K 0.853 0.696 0.379
K 0.791 0.278 0.823
K 0.696 0.659 0.821
Na 0.798 0.257 0.387
Na 0.433 0.100 0.461
Na 0.376 0.720 0.449
Na 0.427 0.966 0.884
Na 0.091 0.180 0.608
Na 0.046 0.840 0.105
Na 0.074 0.216 0.127
Li 0.008 0.034 0.377
Li 0.112 0.388 0.399
Li 0.663 0.950 0.240
Li 0.091 0.866 0.611
Li 0.550 0.189 0.124
Li 0.111 0.538 0.632
Li 0.448 0.426 0.244
Li 0.358 0.276 0.945
Si 0.728 0.974 0.630
Si 0.479 0.439 0.559
Si 0.163 0.546 0.959
Si 0.021 0.028 0.868
Si 0.406 0.732 0.135
Si 0.853 0.466 0.130
O 0.891 0.051 0.736
O 0.244 0.698 0.005
O 0.033 0.444 0.043
F 0.345 0.459 0.418
F 0.555 0.764 0.269
F 0.835 0.841 0.602
F 0.068 0.214 0.345
F 0.892 0.929 0.247
F 0.000 0.379 0.556
F 0.833 0.059 0.498
F 0.614 0.103 0.644
F 0.171 0.971 0.769
F 0.588 0.107 0.282
F 0.258 0.778 0.240
F 0.598 0.590 0.524
F 0.570 0.903 0.513
F 0.609 0.425 0.692
F 0.975 0.472 0.280
F 0.608 0.887 0.748
F 0.350 0.522 0.648
F 0.523 0.174 0.942
F 0.311 0.465 0.915
F 0.933 0.866 0.897
F 0.558 0.692 0.040
F 0.125 0.699 0.552
F 0.351 0.290 0.586
F 0.136 0.195 0.851
F 0.056 0.560 0.817
F 0.171 0.022 0.000
F 0.171 0.995 0.494
F 0.903 0.636 0.123
F 0.682 0.482 0.224
F 0.801 0.295 0.146
F 0.352 0.570 0.186
F 0.592 0.356 0.458
F 0.725 0.459 0.990
F 0.895 0.088 0.978
F 0.463 0.897 0.093
F 0.362 0.285 0.133
K has 6 or 8 O/F at 2.54–3.11 Å (uncounted ones from 3.09); Na has 5 or 6 O/F at 2.15–2.60 Å (uncounted ones from 2.63); Li has 4 F at 1.77–2.09 Å; Si has 4 or 6 O/F at 1.59–1.77 Å.
By those neighbours, the K polyhedra share corners and edges with one another and form isolated groups; the Na polyhedra share corners and edges with one another and form chains; the Li polyhedra share corners and edges with one another and form sheets; the Si polyhedra share corners with one another and form isolated groups. All the bonds between cations and anions together form a three-dimensional network.
Volume 12.30 Å³/atom. Energy +11.4 meV/atom above DFT's lowest, where the learned potential had +6.2 above its own lowest of these.
On the final k-mesh, 3×3×3, the largest force is 0.019 eV/Å.
The gap is 6.34 eV, and direct.
The valence top lies at k = (0.000, 0.000, 0.000) in the calculated cell's axes, and is 71% O p and 27% F p. Its inverse masses along x, y and z are 0.02, 0.01 and 0.00 per electron mass.
The conduction bottom lies at k = (0.000, 0.000, 0.000) in the calculated cell's axes, and is 29% F s, 28% K s, 15% Na s, 14% Si s and 6% O s. Its inverse masses along x, y and z are 1.51, 1.50 and 1.49 per electron mass.
The relaxation and the bands in r²SCAN+rVV10 took 5941 s on 16 CPU cores (AMD EPYC).
In our DFT code, on that code's own k-mesh, r²SCAN without rVV10 gives a gap of 6.46 eV and the hybrid with 53.2% exact exchange 11.67 eV. That share is 1/ε∞, with ε∞ = 1.88 from r²SCAN's linear response for F1-1, since this one's own ε∞ wasn't calculated. Adding the shift gives 11.55 eV.

S27, an ordered state, has 63 atoms in the cell that was calculated.
Its relaxation, from the learned potential's structure, with the volume in Å³/atom, the pressure in GPa, the largest force in eV/Å and the energy in meV/atom above the last step's:
11.756 +0.89 0.378 +1.59
11.522 +1.70 0.378 +1.46
11.594 +0.02 0.049 +0.10
11.629 -0.20 0.035 +0.08
11.599 -0.03 0.022 +0.02
11.557 +0.10 0.041 +0.05
11.577 +0.03 0.011 0.00
Relaxed:
P1; a 7.393, b 10.409, c 10.847, α 117.9, β 96.2, γ 92.6
K 0.507 0.365 0.609
K 0.735 0.761 0.774
K 0.452 0.139 0.745
Na 0.493 0.653 0.428
Na 0.135 0.312 0.246
Na 0.663 0.354 0.072
Na 0.521 0.786 0.156
Na 0.267 0.612 0.857
Na 0.950 0.644 0.324
Na 0.977 0.280 0.656
Li 0.098 0.726 0.102
Li 0.103 0.965 0.076
Li 0.811 0.085 0.345
Li 0.979 0.086 0.873
Li 0.440 0.097 0.252
Li 0.345 0.122 0.985
Li 0.731 0.072 0.078
Li 0.143 0.868 0.641
Si 0.170 0.568 0.560
Si 0.775 0.400 0.391
Si 0.772 0.957 0.534
Si 0.165 0.432 0.025
Si 0.787 0.549 0.945
Si 0.137 0.000 0.408
O 0.992 0.527 0.014
O 0.931 0.021 0.468
O 0.985 0.488 0.434
F 0.372 0.649 0.681
F 0.345 0.335 0.037
F 0.611 0.893 0.603
F 0.335 0.986 0.336
F 0.578 0.587 0.884
F 0.564 0.298 0.336
F 0.703 0.591 0.099
F 0.215 0.177 0.521
F 0.666 0.825 0.371
F 0.183 0.355 0.849
F 0.308 0.457 0.449
F 0.695 0.494 0.304
F 0.320 0.575 0.059
F 0.693 0.371 0.877
F 0.636 0.085 0.534
F 0.693 0.524 0.534
F 0.217 0.692 0.501
F 0.236 0.951 0.525
F 0.272 0.122 0.136
F 0.247 0.817 0.041
F 0.583 0.118 0.965
F 0.914 0.997 0.975
F 0.197 0.021 0.817
F 0.640 0.002 0.191
F 0.903 0.828 0.543
F 0.021 0.286 0.003
F 0.859 0.730 0.007
F 0.043 0.045 0.280
F 0.151 0.456 0.634
F 0.831 0.268 0.231
F 0.076 0.818 0.290
F 0.862 0.080 0.706
F 0.850 0.504 0.785
F 0.829 0.292 0.468
F 0.062 0.695 0.684
F 0.172 0.502 0.204
K has 8 to 11 F at 2.56–3.08 Å (uncounted ones from 3.16); Na has 5 to 7 O/F at 2.14–2.66 Å (uncounted ones from 2.68); Li has 4 or 5 O/F at 1.77–2.14 Å; Si has 6 O/F at 1.67–1.76 Å.
By those neighbours, the K polyhedra share corners and faces with one another and form chains; the Na polyhedra share corners and edges with one another and form chains; the Li polyhedra share corners with one another and form chains; the Si polyhedra share corners with one another and form isolated groups. All the bonds between cations and anions together form a three-dimensional network.

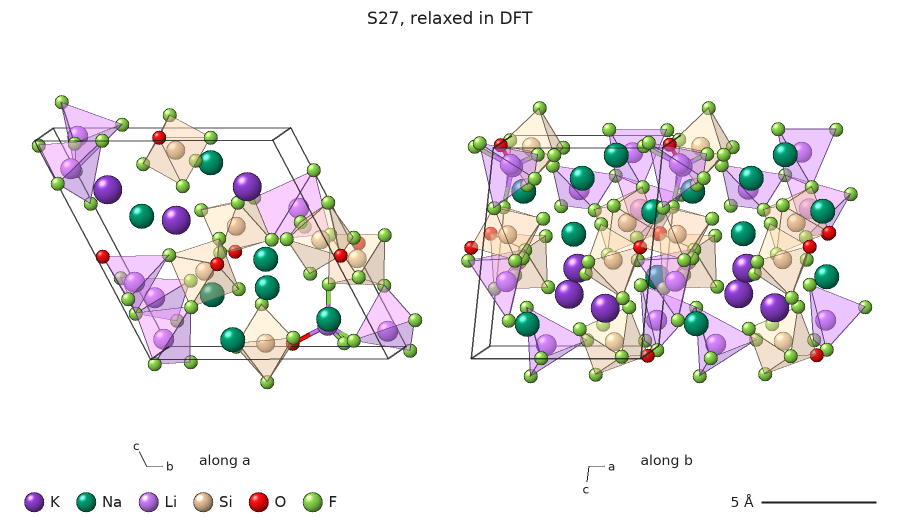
S27, relaxed in DFT, seen along a (left) and along b (right), with its conventional cell outlined. Polyhedra are drawn round Li and Si where four to nine neighbours enclose it, and the bonds of K and Na are left out.

Volume 11.58 Å³/atom. Energy +1.8 meV/atom above DFT's lowest, where the learned potential had +2.2 above its own lowest of these.
On the final k-mesh, 3×3×3, the largest force is 0.011 eV/Å.
The gap is 6.68 eV, and direct.
The valence top lies at k = (0.000, 0.000, 0.000) in the calculated cell's axes, and is 69% O p and 30% F p. Its inverse masses along x, y and z are 0.19, 0.00 and 0.00 per electron mass.
The conduction bottom lies at k = (0.000, 0.000, 0.000) in the calculated cell's axes, and is 32% K s, 28% F s, 18% Na s, 12% Si s and 3% O s. Its inverse masses along x, y and z are 1.56, 1.60 and 1.62 per electron mass.
The relaxation and the bands in r²SCAN+rVV10 took 12021 s on 16 CPU cores (AMD EPYC).
In our DFT code, on that code's own k-mesh, r²SCAN without rVV10 gives a gap of 6.79 eV and the hybrid with 53.2% exact exchange 12.03 eV. That share is 1/ε∞, with ε∞ = 1.88 from r²SCAN's linear response for F1-1, since this one's own ε∞ wasn't calculated. Adding the shift gives 11.92 eV.
The density of states per eV and atom, smeared by 0.1 eV, against the energy in eV from the valence top. An orbital's share counts only what lies in the atoms' spheres. Energies with no states are left out. Columns: total, O p, F p, Si s, Si p, K d.
-8.0: 0.30 0.04 0.12 0.07 0.00 0.00
-7.8: 0.15 0.02 0.06 0.04 0.00 0.00
-7.4: 0.01 0.00 0.01 0.00 0.00 0.00
-7.2: 0.15 0.00 0.09 0.02 0.00 0.00
-7.0: 0.28 0.00 0.16 0.04 0.01 0.00
-6.8: 0.04 0.00 0.03 0.01 0.00 0.00
-6.0: 0.02 0.00 0.01 0.00 0.00 0.00
-5.8: 0.36 0.02 0.22 0.00 0.04 0.00
-5.6: 0.72 0.05 0.44 0.00 0.08 0.00
-5.4: 0.64 0.02 0.42 0.00 0.07 0.00
-5.2: 0.55 0.01 0.37 0.00 0.05 0.00
-5.0: 0.09 0.00 0.06 0.00 0.01 0.00
-4.8: 0.05 0.00 0.03 0.00 0.00 0.00
-4.6: 0.39 0.01 0.27 0.00 0.01 0.00
-4.4: 0.68 0.01 0.47 0.00 0.01 0.00
-4.2: 0.84 0.02 0.58 0.00 0.00 0.00
-4.0: 0.56 0.01 0.40 0.00 0.00 0.00
-3.8: 0.65 0.01 0.49 0.00 0.00 0.00
-3.6: 0.74 0.01 0.57 0.00 0.00 0.00
-3.4: 0.44 0.01 0.34 0.00 0.00 0.00
-3.2: 0.48 0.02 0.36 0.00 0.00 0.00
-3.0: 0.59 0.02 0.45 0.00 0.00 0.00
-2.8: 0.93 0.01 0.73 0.00 0.00 0.00
-2.6: 1.09 0.01 0.87 0.00 0.00 0.00
-2.4: 0.92 0.01 0.73 0.00 0.00 0.00
-2.2: 0.96 0.03 0.74 0.00 0.00 0.00
-2.0: 1.29 0.04 1.01 0.00 0.01 0.00
-1.8: 1.41 0.02 1.15 0.00 0.00 0.00
-1.6: 0.99 0.01 0.82 0.00 0.00 0.00
-1.4: 0.54 0.00 0.43 0.00 0.00 0.00
-1.2: 0.57 0.00 0.46 0.00 0.00 0.00
-1.0: 0.17 0.00 0.13 0.00 0.00 0.00
-0.6: 0.15 0.08 0.04 0.00 0.00 0.00
-0.4: 0.31 0.17 0.08 0.00 0.00 0.00
-0.2: 0.22 0.12 0.05 0.00 0.00 0.00
0.0: 0.25 0.14 0.06 0.00 0.00 0.00
0.2: 0.01 0.01 0.00 0.00 0.00 0.00
6.8: 0.01 0.00 0.00 0.00 0.00 0.00
7.0: 0.03 0.00 0.00 0.00 0.00 0.00
7.2: 0.03 0.00 0.00 0.00 0.00 0.00
7.4: 0.06 0.00 0.00 0.00 0.00 0.00
7.6: 0.05 0.00 0.00 0.00 0.00 0.00
7.8: 0.07 0.00 0.00 0.00 0.00 0.00
8.0: 0.07 0.00 0.00 0.00 0.00 0.00
8.2: 0.07 0.00 0.01 0.00 0.00 0.00
8.4: 0.09 0.00 0.01 0.00 0.00 0.00
8.6: 0.10 0.00 0.01 0.00 0.00 0.00
8.8: 0.10 0.00 0.01 0.00 0.00 0.00
9.0: 0.13 0.00 0.01 0.00 0.00 0.01
9.2: 0.13 0.00 0.01 0.00 0.00 0.01
9.4: 0.15 0.00 0.01 0.00 0.00 0.01
9.6: 0.18 0.00 0.02 0.00 0.00 0.02
9.8: 0.19 0.00 0.02 0.00 0.00 0.02
10.0: 0.26 0.00 0.02 0.01 0.00 0.04
10.2: 0.26 0.00 0.02 0.01 0.00 0.04
10.4: 0.29 0.00 0.02 0.01 0.00 0.06
10.6: 0.33 0.00 0.03 0.01 0.00 0.07
10.8: 0.33 0.00 0.03 0.02 0.00 0.07
11.0: 0.34 0.00 0.03 0.02 0.00 0.06
11.2: 0.30 0.00 0.03 0.02 0.00 0.05
11.4: 0.34 0.00 0.04 0.03 0.00 0.06
11.6: 0.31 0.00 0.04 0.03 0.01 0.05
11.8: 0.34 0.00 0.04 0.03 0.01 0.06
12.0: 0.36 0.00 0.04 0.02 0.01 0.07
12.2: 0.38 0.00 0.04 0.02 0.01 0.08
12.4: 0.41 0.00 0.04 0.02 0.01 0.09
12.6: 0.41 0.00 0.04 0.02 0.01 0.10
12.8: 0.36 0.00 0.04 0.02 0.01 0.08
13.0: 0.33 0.00 0.03 0.01 0.01 0.08
13.2: 0.36 0.00 0.03 0.01 0.01 0.08
13.4: 0.33 0.00 0.03 0.01 0.01 0.06
13.6: 0.31 0.00 0.03 0.01 0.01 0.05
13.8: 0.34 0.00 0.03 0.01 0.01 0.04
14.0: 0.35 0.00 0.03 0.01 0.02 0.04

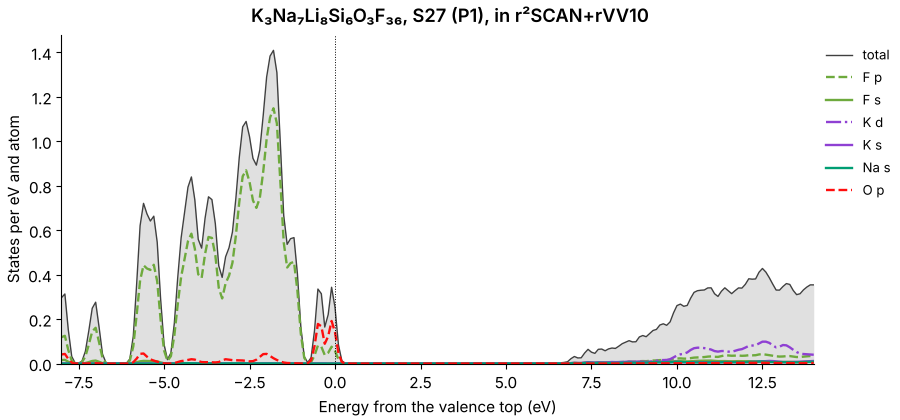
Density of states of S27, smeared by 0.1 eV. The gap on the k-mesh is 6.68 eV. The valence top has most weight on O p, and the conduction bottom on K s. No bands along a path were calculated for this cell of 63 atoms.

S34, an ordered state, has 63 atoms in the cell that was calculated.
Its relaxation, from the learned potential's structure, with the volume in Å³/atom, the pressure in GPa, the largest force in eV/Å and the energy in meV/atom above the last step's:
11.770 +0.91 0.402 +1.41
11.536 +1.76 0.399 +1.37
11.640 -0.01 0.036 0.00
Relaxed:
P1; a 7.682, b 10.508, c 10.715, α 118.4, β 101.6, γ 93.1
K 0.524 0.320 0.554
K 0.716 0.740 0.754
K 0.473 0.643 0.382
Na 0.141 0.299 0.293
Na 0.645 0.364 0.064
Na 0.519 0.100 0.725
Na 0.750 0.860 0.189
Na 0.335 0.598 0.901
Na 0.985 0.630 0.319
Na 0.981 0.284 0.636
Li 0.110 0.721 0.105
Li 0.068 0.959 0.062
Li 0.334 0.880 0.913
Li 0.997 0.070 0.878
Li 0.393 0.995 0.190
Li 0.355 0.163 0.024
Li 0.711 0.081 0.059
Li 0.119 0.894 0.646
Si 0.167 0.595 0.595
Si 0.783 0.400 0.375
Si 0.790 0.961 0.523
Si 0.145 0.431 0.038
Si 0.779 0.529 0.928
Si 0.124 0.013 0.406
O 0.965 0.519 0.038
O 0.924 0.016 0.446
O 0.000 0.488 0.444
F 0.355 0.710 0.749
F 0.339 0.354 0.053
F 0.652 0.907 0.607
F 0.325 0.009 0.356
F 0.588 0.553 0.830
F 0.565 0.308 0.286
F 0.675 0.590 0.070
F 0.181 0.198 0.494
F 0.628 0.863 0.364
F 0.159 0.385 0.867
F 0.325 0.502 0.511
F 0.731 0.508 0.295
F 0.289 0.597 0.106
F 0.671 0.352 0.859
F 0.692 0.114 0.575
F 0.705 0.516 0.517
F 0.213 0.719 0.535
F 0.238 0.006 0.558
F 0.256 0.114 0.142
F 0.224 0.818 0.029
F 0.553 0.130 0.945
F 0.878 0.991 0.960
F 0.209 0.995 0.851
F 0.557 0.946 0.074
F 0.884 0.808 0.494
F 0.020 0.268 0.982
F 0.865 0.714 0.994
F 0.021 0.009 0.243
F 0.157 0.491 0.674
F 0.836 0.275 0.212
F 0.089 0.821 0.301
F 0.945 0.052 0.693
F 0.858 0.477 0.780
F 0.812 0.284 0.441
F 0.040 0.710 0.693
F 0.164 0.474 0.217
K has 7 to 10 F at 2.49–3.08 Å (uncounted ones from 3.14); Na has 5 to 7 O/F at 2.13–2.63 Å; Li has 4 or 5 O/F at 1.79–2.12 Å; Si has 6 O/F at 1.67–1.79 Å.
By those neighbours, the K polyhedra share edges with one another and form isolated groups; the Na polyhedra share corners and edges with one another and form chains; the Li polyhedra share corners and edges with one another and form chains; the Si polyhedra share corners with one another and form isolated groups. All the bonds between cations and anions together form a three-dimensional network.

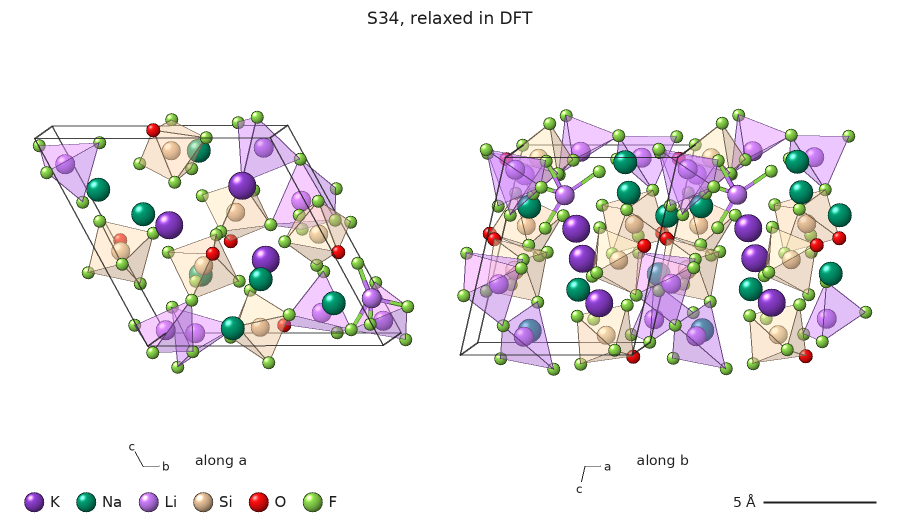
S34, relaxed in DFT, seen along a (left) and along b (right), with its conventional cell outlined. Polyhedra are drawn round Li and Si where four to nine neighbours enclose it, and the bonds of K and Na are left out.

Volume 11.64 Å³/atom. Energy +1.8 meV/atom above DFT's lowest, where the learned potential had +2.5 above its own lowest of these.
On the final k-mesh, 3×3×3, the largest force is 0.036 eV/Å.
The gap is 6.43 eV, and direct.
The valence top lies at k = (0.000, 0.000, 0.000) in the calculated cell's axes, and is 72% O p and 27% F p. Its inverse masses along x, y and z are 0.08, 0.02 and 0.01 per electron mass.
The conduction bottom lies at k = (0.000, 0.000, 0.000) in the calculated cell's axes, and is 30% K s, 29% F s, 18% Na s, 12% Si s and 3% O s. Its inverse masses along x, y and z are 1.51, 1.50 and 1.55 per electron mass.
The relaxation and the bands in r²SCAN+rVV10 took 6818 s on 16 CPU cores (Intel(R) Xeon(R) Processor @ 2.80GHz).
In our DFT code, on that code's own k-mesh, r²SCAN without rVV10 gives a gap of 6.56 eV and the hybrid with 53.2% exact exchange 11.78 eV. That share is 1/ε∞, with ε∞ = 1.88 from r²SCAN's linear response for F1-1, since this one's own ε∞ wasn't calculated. Adding the shift gives 11.65 eV.
The density of states per eV and atom, smeared by 0.1 eV, against the energy in eV from the valence top. An orbital's share counts only what lies in the atoms' spheres. Energies with no states are left out. Columns: total, O p, F p, Si p, K d.
-8.0: 0.15 0.02 0.06 0.00 0.00
-7.8: 0.13 0.02 0.05 0.00 0.00
-7.6: 0.02 0.00 0.01 0.00 0.00
-7.4: 0.15 0.00 0.09 0.00 0.00
-7.2: 0.16 0.00 0.09 0.00 0.00
-7.0: 0.09 0.00 0.05 0.00 0.00
-6.8: 0.07 0.00 0.04 0.00 0.00
-6.0: 0.15 0.01 0.09 0.02 0.00
-5.8: 0.63 0.03 0.40 0.07 0.00
-5.6: 0.63 0.02 0.41 0.07 0.00
-5.4: 0.55 0.02 0.36 0.06 0.00
-5.2: 0.34 0.01 0.23 0.03 0.00
-5.0: 0.08 0.00 0.06 0.01 0.00
-4.8: 0.27 0.00 0.19 0.01 0.00
-4.6: 0.55 0.01 0.38 0.00 0.00
-4.4: 0.70 0.02 0.49 0.00 0.00
-4.2: 0.72 0.01 0.51 0.00 0.00
-4.0: 0.74 0.01 0.55 0.00 0.00
-3.8: 0.64 0.00 0.49 0.00 0.00
-3.6: 0.54 0.00 0.42 0.00 0.00
-3.4: 0.48 0.02 0.36 0.00 0.00
-3.2: 0.64 0.02 0.48 0.00 0.00
-3.0: 0.99 0.02 0.77 0.00 0.00
-2.8: 1.03 0.01 0.81 0.00 0.00
-2.6: 1.15 0.01 0.91 0.00 0.00
-2.4: 1.03 0.02 0.81 0.00 0.00
-2.2: 1.32 0.04 1.04 0.01 0.00
-2.0: 1.25 0.03 1.02 0.00 0.00
-1.8: 1.03 0.01 0.85 0.00 0.00
-1.6: 0.66 0.00 0.55 0.00 0.00
-1.4: 0.39 0.00 0.32 0.00 0.00
-1.2: 0.13 0.00 0.11 0.00 0.00
-1.0: 0.01 0.00 0.00 0.00 0.00
-0.8: 0.10 0.05 0.02 0.00 0.00
-0.6: 0.11 0.06 0.03 0.00 0.00
-0.4: 0.25 0.14 0.05 0.00 0.00
-0.2: 0.33 0.19 0.07 0.00 0.00
0.0: 0.15 0.08 0.03 0.00 0.00
0.2: 0.01 0.01 0.00 0.00 0.00
6.6: 0.01 0.00 0.00 0.00 0.00
6.8: 0.03 0.00 0.00 0.00 0.00
7.0: 0.05 0.00 0.00 0.00 0.00
7.2: 0.05 0.00 0.00 0.00 0.00
7.4: 0.04 0.00 0.00 0.00 0.00
7.6: 0.07 0.00 0.01 0.00 0.00
7.8: 0.05 0.00 0.00 0.00 0.00
8.0: 0.07 0.00 0.01 0.00 0.00
8.2: 0.11 0.00 0.01 0.00 0.00
8.4: 0.11 0.00 0.01 0.00 0.00
8.6: 0.10 0.00 0.01 0.00 0.00
8.8: 0.10 0.00 0.01 0.00 0.00
9.0: 0.12 0.00 0.01 0.00 0.00
9.2: 0.17 0.00 0.02 0.00 0.01
9.4: 0.17 0.00 0.02 0.00 0.01
9.6: 0.18 0.00 0.02 0.00 0.01
9.8: 0.21 0.00 0.02 0.00 0.03
10.0: 0.27 0.00 0.02 0.00 0.04
10.2: 0.30 0.00 0.03 0.00 0.05
10.4: 0.31 0.00 0.03 0.00 0.05
10.6: 0.32 0.00 0.03 0.00 0.06
10.8: 0.37 0.00 0.03 0.00 0.08
11.0: 0.36 0.00 0.03 0.00 0.07
11.2: 0.35 0.00 0.04 0.00 0.06
11.4: 0.40 0.00 0.04 0.01 0.07
11.6: 0.37 0.00 0.04 0.01 0.06
11.8: 0.35 0.00 0.04 0.01 0.06
12.0: 0.35 0.00 0.04 0.01 0.07
12.2: 0.36 0.00 0.04 0.01 0.08
12.4: 0.37 0.00 0.04 0.01 0.08
12.6: 0.35 0.00 0.03 0.01 0.08
12.8: 0.34 0.00 0.03 0.01 0.08
13.0: 0.33 0.00 0.03 0.01 0.07
13.2: 0.32 0.00 0.03 0.01 0.06
13.4: 0.36 0.00 0.03 0.01 0.06
13.6: 0.33 0.00 0.03 0.01 0.05
13.8: 0.34 0.00 0.03 0.01 0.05
14.0: 0.33 0.00 0.03 0.02 0.04

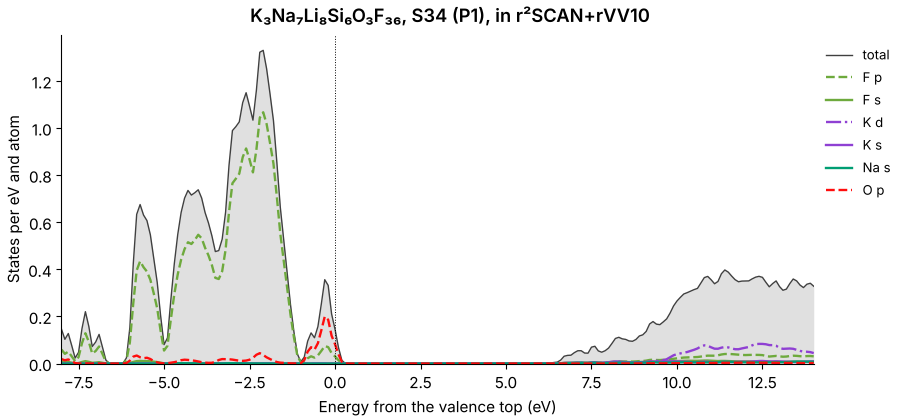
Density of states of S34, smeared by 0.1 eV. The gap on the k-mesh is 6.43 eV. The valence top has most weight on O p, and the conduction bottom on K s. No bands along a path were calculated for this cell of 63 atoms.

S35, an ordered state, has 63 atoms in the cell that was calculated.
Its relaxation, from the learned potential's structure, with the volume in Å³/atom, the pressure in GPa, the largest force in eV/Å and the energy in meV/atom above the last step's:
11.772 +0.88 0.393 +1.54
11.538 +1.68 0.406 +1.40
11.616 +0.01 0.052 +0.08
11.641 -0.17 0.056 +0.09
11.617 -0.09 0.021 0.00
Relaxed:
P1; a 7.460, b 10.371, c 10.911, α 118.2, β 98.0, γ 91.8
K 0.705 0.743 0.760
K 0.458 0.651 0.380
K 0.457 0.142 0.742
Na 0.496 0.302 0.514
Na 0.142 0.293 0.256
Na 0.684 0.345 0.072
Na 0.576 0.760 0.131
Na 0.281 0.581 0.866
Na 0.957 0.648 0.333
Na 0.969 0.284 0.665
Li 0.099 0.745 0.101
Li 0.139 0.924 0.959
Li 0.811 0.081 0.336
Li 0.978 0.086 0.871
Li 0.390 0.999 0.183
Li 0.361 0.137 0.996
Li 0.740 0.059 0.069
Li 0.138 0.866 0.645
Si 0.158 0.563 0.576
Si 0.770 0.395 0.384
Si 0.781 0.969 0.534
Si 0.180 0.433 0.032
Si 0.803 0.539 0.941
Si 0.141 0.007 0.414
O 0.026 0.530 0.994
O 0.942 0.036 0.477
O 0.981 0.482 0.442
F 0.352 0.648 0.704
F 0.355 0.342 0.066
F 0.619 0.906 0.596
F 0.334 0.980 0.339
F 0.581 0.572 0.902
F 0.558 0.299 0.311
F 0.755 0.579 0.106
F 0.242 0.180 0.535
F 0.677 0.846 0.365
F 0.223 0.352 0.862
F 0.300 0.447 0.472
F 0.714 0.494 0.297
F 0.345 0.579 0.088
F 0.727 0.360 0.881
F 0.648 0.103 0.540
F 0.678 0.514 0.522
F 0.209 0.687 0.518
F 0.235 0.943 0.523
F 0.259 0.099 0.114
F 0.270 0.812 0.033
F 0.587 0.113 0.960
F 0.906 0.977 0.950
F 0.200 0.007 0.830
F 0.637 0.988 0.176
F 0.905 0.834 0.539
F 0.031 0.286 0.995
F 0.857 0.725 0.002
F 0.056 0.068 0.298
F 0.130 0.454 0.649
F 0.836 0.260 0.228
F 0.064 0.826 0.287
F 0.877 0.087 0.708
F 0.828 0.498 0.776
F 0.805 0.283 0.459
F 0.045 0.696 0.693
F 0.152 0.501 0.205
K has 7 or 8 F at 2.48–3.02 Å (uncounted ones from 3.01); Na has 5 to 7 O/F at 2.16–2.69 Å (uncounted ones from 2.66); Li has 4 or 5 O/F at 1.76–2.19 Å; Si has 6 O/F at 1.66–1.77 Å.
By those neighbours, the K polyhedra share corners and edges with one another and form isolated groups; the Na polyhedra share corners, edges and faces with one another and form sheets; the Li polyhedra share corners and edges with one another and form chains; the Si polyhedra share corners with one another and form isolated groups. All the bonds between cations and anions together form a three-dimensional network.

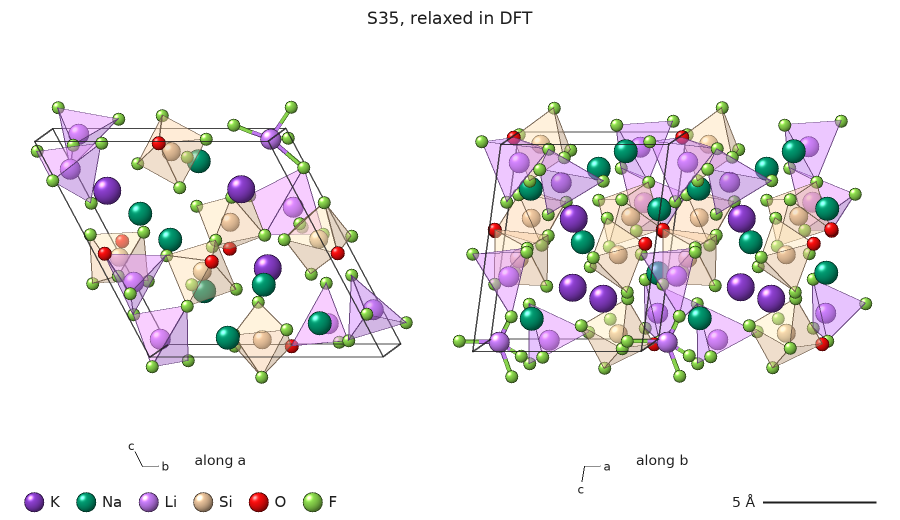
S35, relaxed in DFT, seen along a (left) and along b (right), with its conventional cell outlined. Polyhedra are drawn round Li and Si where four to nine neighbours enclose it, and the bonds of K and Na are left out.

Volume 11.62 Å³/atom. Energy +2.1 meV/atom above DFT's lowest, where the learned potential had +2.5 above its own lowest of these.
On the final k-mesh, 3×3×3, the largest force is 0.022 eV/Å.
The gap is 6.46 eV, and direct.
The valence top lies at k = (0.000, 0.000, 0.000) in the calculated cell's axes, and is 71% O p and 28% F p. Its inverse masses along x, y and z are 0.21, 0.01 and 0.00 per electron mass.
The conduction bottom lies at k = (0.000, 0.000, 0.000) in the calculated cell's axes, and is 32% K s, 28% F s, 18% Na s, 12% Si s and 3% O s. Its inverse masses along x, y and z are 1.51, 1.57 and 1.56 per electron mass.
The relaxation and the bands in r²SCAN+rVV10 took 5280 s on 16 CPU cores (AMD EPYC).
In our DFT code, on that code's own k-mesh, r²SCAN without rVV10 gives a gap of 6.58 eV and the hybrid with 53.2% exact exchange 11.80 eV. That share is 1/ε∞, with ε∞ = 1.88 from r²SCAN's linear response for F1-1, since this one's own ε∞ wasn't calculated. Adding the shift gives 11.68 eV.
The density of states per eV and atom, smeared by 0.1 eV, against the energy in eV from the valence top. An orbital's share counts only what lies in the atoms' spheres. Energies with no states are left out. Columns: total, O p, F p, Si s, Si p, K d.
-8.0: 0.26 0.04 0.10 0.06 0.00 0.00
-7.8: 0.04 0.01 0.02 0.01 0.00 0.00
-7.6: 0.01 0.00 0.00 0.00 0.00 0.00
-7.4: 0.12 0.00 0.07 0.02 0.00 0.00
-7.2: 0.19 0.00 0.11 0.03 0.00 0.00
-7.0: 0.14 0.00 0.08 0.02 0.00 0.00
-6.8: 0.02 0.00 0.01 0.00 0.00 0.00
-6.2: 0.01 0.00 0.00 0.00 0.00 0.00
-6.0: 0.20 0.02 0.12 0.00 0.02 0.00
-5.8: 0.64 0.03 0.40 0.00 0.07 0.00
-5.6: 0.67 0.03 0.43 0.00 0.07 0.00
-5.4: 0.62 0.02 0.41 0.00 0.06 0.00
-5.2: 0.23 0.01 0.15 0.00 0.02 0.00
-5.0: 0.04 0.00 0.03 0.00 0.00 0.00
-4.8: 0.25 0.01 0.17 0.00 0.01 0.00
-4.6: 0.57 0.01 0.39 0.00 0.01 0.00
-4.4: 0.79 0.02 0.55 0.00 0.01 0.00
-4.2: 0.67 0.01 0.47 0.00 0.00 0.00
-4.0: 0.62 0.01 0.46 0.00 0.00 0.00
-3.8: 0.75 0.01 0.58 0.00 0.00 0.00
-3.6: 0.54 0.01 0.42 0.00 0.00 0.00
-3.4: 0.34 0.01 0.26 0.00 0.00 0.00
-3.2: 0.63 0.01 0.48 0.00 0.00 0.00
-3.0: 1.01 0.02 0.78 0.00 0.00 0.00
-2.8: 1.14 0.01 0.90 0.00 0.00 0.00
-2.6: 1.06 0.01 0.84 0.00 0.00 0.00
-2.4: 0.89 0.02 0.70 0.00 0.00 0.00
-2.2: 1.13 0.04 0.89 0.00 0.00 0.00
-2.0: 1.32 0.03 1.07 0.00 0.00 0.00
-1.8: 1.13 0.02 0.93 0.00 0.00 0.00
-1.6: 0.81 0.01 0.66 0.00 0.00 0.00
-1.4: 0.45 0.00 0.37 0.00 0.00 0.00
-1.2: 0.16 0.00 0.13 0.00 0.00 0.00
-1.0: 0.06 0.02 0.03 0.00 0.00 0.00
-0.8: 0.14 0.07 0.03 0.00 0.00 0.00
-0.6: 0.14 0.08 0.04 0.00 0.00 0.00
-0.4: 0.29 0.16 0.07 0.00 0.00 0.00
-0.2: 0.21 0.12 0.05 0.00 0.00 0.00
0.0: 0.12 0.07 0.03 0.00 0.00 0.00
0.2: 0.01 0.01 0.00 0.00 0.00 0.00
6.6: 0.01 0.00 0.00 0.00 0.00 0.00
6.8: 0.03 0.00 0.00 0.00 0.00 0.00
7.0: 0.04 0.00 0.00 0.00 0.00 0.00
7.2: 0.05 0.00 0.00 0.00 0.00 0.00
7.4: 0.05 0.00 0.00 0.00 0.00 0.00
7.6: 0.07 0.00 0.00 0.00 0.00 0.00
7.8: 0.06 0.00 0.00 0.00 0.00 0.00
8.0: 0.08 0.00 0.01 0.00 0.00 0.00
8.2: 0.09 0.00 0.01 0.00 0.00 0.00
8.4: 0.09 0.00 0.01 0.00 0.00 0.00
8.6: 0.12 0.00 0.01 0.00 0.00 0.00
8.8: 0.11 0.00 0.01 0.00 0.00 0.00
9.0: 0.13 0.00 0.01 0.00 0.00 0.01
9.2: 0.16 0.00 0.02 0.00 0.00 0.01
9.4: 0.17 0.00 0.02 0.00 0.00 0.01
9.6: 0.20 0.00 0.02 0.00 0.00 0.02
9.8: 0.20 0.00 0.02 0.00 0.00 0.02
10.0: 0.24 0.00 0.02 0.01 0.00 0.03
10.2: 0.26 0.00 0.02 0.01 0.00 0.04
10.4: 0.28 0.00 0.02 0.01 0.00 0.05
10.6: 0.32 0.00 0.03 0.01 0.00 0.06
10.8: 0.31 0.00 0.03 0.02 0.00 0.06
11.0: 0.34 0.00 0.03 0.02 0.00 0.07
11.2: 0.39 0.00 0.04 0.03 0.01 0.07
11.4: 0.38 0.00 0.04 0.03 0.01 0.07
11.6: 0.35 0.00 0.03 0.02 0.01 0.07
11.8: 0.36 0.00 0.04 0.03 0.01 0.06
12.0: 0.39 0.00 0.04 0.03 0.01 0.08
12.2: 0.41 0.00 0.04 0.03 0.01 0.09
12.4: 0.38 0.00 0.04 0.02 0.01 0.08
12.6: 0.37 0.00 0.04 0.02 0.01 0.08
12.8: 0.35 0.00 0.03 0.01 0.01 0.08
13.0: 0.34 0.00 0.03 0.01 0.01 0.08
13.2: 0.31 0.00 0.03 0.01 0.01 0.06
13.4: 0.30 0.00 0.03 0.01 0.01 0.05
13.6: 0.32 0.00 0.03 0.00 0.01 0.05
13.8: 0.32 0.00 0.03 0.00 0.01 0.04
14.0: 0.35 0.00 0.03 0.00 0.02 0.04

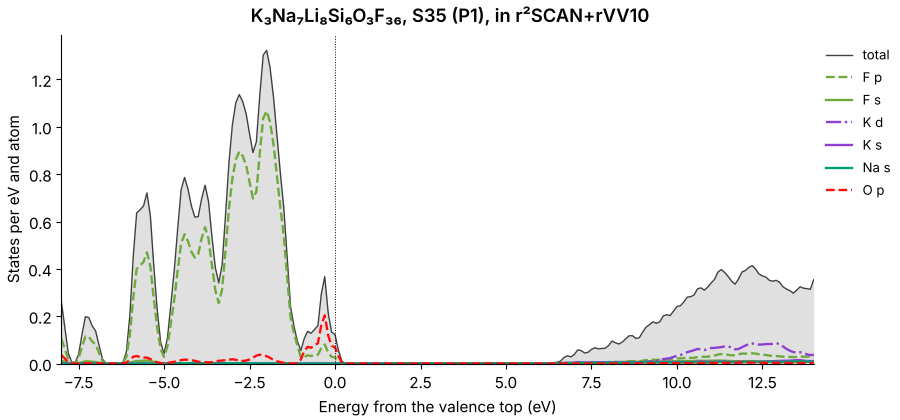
Density of states of S35, smeared by 0.1 eV. The gap on the k-mesh is 6.46 eV. The valence top has most weight on O p, and the conduction bottom on K s. No bands along a path were calculated for this cell of 63 atoms.

S53, an ordered state, has 63 atoms in the cell that was calculated.
Its relaxation, from the learned potential's structure, with the volume in Å³/atom, the pressure in GPa, the largest force in eV/Å and the energy in meV/atom above the last step's:
11.807 +0.88 0.398 +1.61
11.573 +1.68 0.402 +1.47
11.629 -0.01 0.092 +0.10
11.665 -0.14 0.069 +0.10
11.649 -0.11 0.015 +0.01
11.600 +0.01 0.065 +0.04
11.612 +0.08 0.023 0.00
Relaxed:
P1; a 7.434, b 10.432, c 10.839, α 118.0, β 97.3, γ 92.2
K 0.714 0.753 0.758
K 0.451 0.653 0.377
K 0.460 0.150 0.742
Na 0.484 0.323 0.524
Na 0.142 0.311 0.249
Na 0.680 0.354 0.070
Na 0.571 0.770 0.139
Na 0.277 0.603 0.868
Na 0.942 0.655 0.343
Na 0.974 0.291 0.668
Li 0.117 0.732 0.114
Li 0.079 0.948 0.053
Li 0.806 0.084 0.343
Li 0.977 0.089 0.870
Li 0.396 0.012 0.189
Li 0.342 0.134 0.992
Li 0.724 0.075 0.075
Li 0.147 0.876 0.649
Si 0.159 0.568 0.573
Si 0.770 0.396 0.387
Si 0.778 0.972 0.537
Si 0.173 0.436 0.030
Si 0.804 0.553 0.942
Si 0.140 0.003 0.412
O 0.023 0.530 0.986
O 0.945 0.038 0.481
O 0.978 0.487 0.443
F 0.358 0.653 0.696
F 0.342 0.349 0.075
F 0.610 0.907 0.595
F 0.332 0.972 0.333
F 0.588 0.600 0.910
F 0.560 0.295 0.316
F 0.756 0.591 0.108
F 0.237 0.179 0.519
F 0.690 0.839 0.367
F 0.229 0.358 0.864
F 0.299 0.458 0.462
F 0.706 0.492 0.298
F 0.339 0.584 0.090
F 0.712 0.378 0.880
F 0.642 0.095 0.525
F 0.676 0.512 0.525
F 0.200 0.694 0.516
F 0.240 0.951 0.529
F 0.250 0.108 0.124
F 0.266 0.823 0.050
F 0.575 0.127 0.966
F 0.895 0.993 0.961
F 0.198 0.034 0.820
F 0.639 0.994 0.180
F 0.906 0.847 0.557
F 0.020 0.292 0.993
F 0.877 0.738 0.009
F 0.044 0.044 0.281
F 0.144 0.455 0.645
F 0.839 0.265 0.230
F 0.065 0.820 0.296
F 0.855 0.098 0.712
F 0.829 0.513 0.777
F 0.814 0.287 0.464
F 0.048 0.693 0.695
F 0.134 0.509 0.203
K has 7 to 9 F at 2.47–3.04 Å (uncounted ones from 3.05); Na has 5 to 7 O/F at 2.16–2.69 Å (uncounted ones from 2.69); Li has 3 or 4 O/F at 1.78–2.02 Å; Si has 6 O/F at 1.66–1.76 Å.
By those neighbours, the K polyhedra share corners with one another and form isolated groups; the Na polyhedra share corners, edges and faces with one another and form sheets; the Li polyhedra share corners and edges with one another and form chains; the Si polyhedra share corners with one another and form isolated groups. All the bonds between cations and anions together form a three-dimensional network.

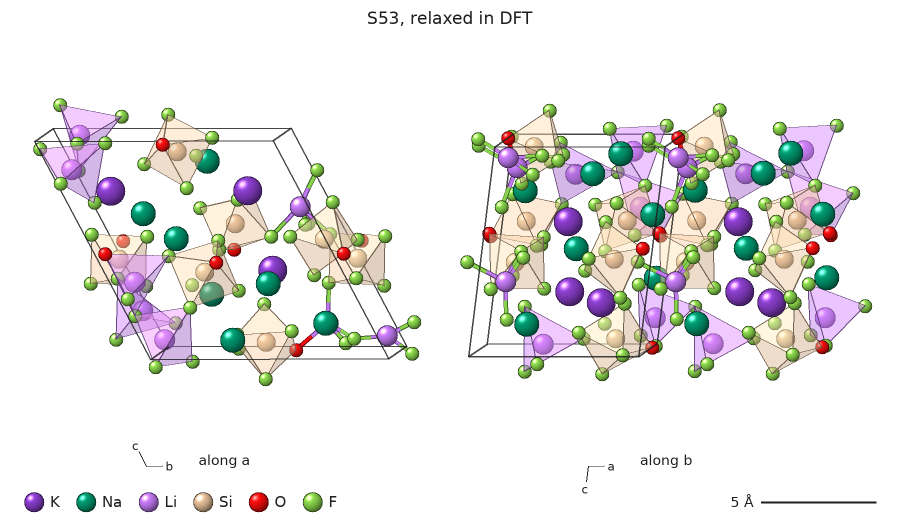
S53, relaxed in DFT, seen along a (left) and along b (right), with its conventional cell outlined. Polyhedra are drawn round Li and Si where four to nine neighbours enclose it, and the bonds of K and Na are left out.

Volume 11.61 Å³/atom. Energy +3.1 meV/atom above DFT's lowest, where the learned potential had +3.2 above its own lowest of these.
On the final k-mesh, 3×3×3, the largest force is 0.024 eV/Å.
The gap is 6.46 eV, and direct.
The valence top lies at k = (0.000, 0.000, 0.000) in the calculated cell's axes, and is 71% O p and 29% F p. Its inverse masses along x, y and z are 0.24, 0.01 and 0.01 per electron mass.
The conduction bottom lies at k = (0.000, 0.000, 0.000) in the calculated cell's axes, and is 30% K s, 28% F s, 19% Na s, 12% Si s and 3% O s. Its inverse masses along x, y and z are 1.50, 1.54 and 1.54 per electron mass.
The relaxation and the bands in r²SCAN+rVV10 took 9916 s on 16 CPU cores (AMD EPYC).
In our DFT code, on that code's own k-mesh, r²SCAN without rVV10 gives a gap of 6.59 eV and the hybrid with 53.2% exact exchange 11.81 eV. That share is 1/ε∞, with ε∞ = 1.88 from r²SCAN's linear response for F1-1, since this one's own ε∞ wasn't calculated. Adding the shift gives 11.68 eV.
The density of states per eV and atom, smeared by 0.1 eV, against the energy in eV from the valence top. An orbital's share counts only what lies in the atoms' spheres. Energies with no states are left out. Columns: total, O p, F p, Si s, Si p, K d.
-8.0: 0.25 0.03 0.10 0.06 0.00 0.00
-7.8: 0.05 0.01 0.02 0.01 0.00 0.00
-7.4: 0.10 0.00 0.06 0.02 0.00 0.00
-7.2: 0.20 0.00 0.12 0.03 0.00 0.00
-7.0: 0.15 0.00 0.09 0.02 0.00 0.00
-6.8: 0.02 0.00 0.01 0.00 0.00 0.00
-6.2: 0.01 0.00 0.01 0.00 0.00 0.00
-6.0: 0.20 0.02 0.12 0.00 0.02 0.00
-5.8: 0.61 0.03 0.38 0.00 0.07 0.00
-5.6: 0.66 0.02 0.43 0.00 0.07 0.00
-5.4: 0.64 0.02 0.42 0.00 0.07 0.00
-5.2: 0.24 0.01 0.16 0.00 0.02 0.00
-5.0: 0.04 0.00 0.03 0.00 0.00 0.00
-4.8: 0.25 0.01 0.17 0.00 0.01 0.00
-4.6: 0.55 0.01 0.38 0.00 0.01 0.00
-4.4: 0.81 0.02 0.56 0.00 0.01 0.00
-4.2: 0.68 0.01 0.48 0.00 0.00 0.00
-4.0: 0.60 0.01 0.45 0.00 0.00 0.00
-3.8: 0.74 0.01 0.57 0.00 0.00 0.00
-3.6: 0.54 0.01 0.42 0.00 0.00 0.00
-3.4: 0.35 0.01 0.26 0.00 0.00 0.00
-3.2: 0.60 0.02 0.46 0.00 0.00 0.00
-3.0: 0.94 0.02 0.73 0.00 0.00 0.00
-2.8: 1.03 0.01 0.81 0.00 0.00 0.00
-2.6: 1.03 0.01 0.81 0.00 0.00 0.00
-2.4: 0.93 0.02 0.73 0.00 0.00 0.00
-2.2: 1.12 0.04 0.88 0.00 0.00 0.00
-2.0: 1.34 0.03 1.08 0.00 0.00 0.00
-1.8: 1.13 0.02 0.92 0.00 0.00 0.00
-1.6: 0.78 0.01 0.64 0.00 0.00 0.00
-1.4: 0.56 0.00 0.46 0.00 0.00 0.00
-1.2: 0.26 0.00 0.21 0.00 0.00 0.00
-1.0: 0.03 0.01 0.02 0.00 0.00 0.00
-0.8: 0.14 0.07 0.04 0.00 0.00 0.00
-0.6: 0.16 0.08 0.04 0.00 0.00 0.00
-0.4: 0.30 0.17 0.07 0.00 0.00 0.00
-0.2: 0.21 0.11 0.05 0.00 0.00 0.00
0.0: 0.12 0.07 0.03 0.00 0.00 0.00
0.2: 0.01 0.01 0.00 0.00 0.00 0.00
6.6: 0.01 0.00 0.00 0.00 0.00 0.00
6.8: 0.03 0.00 0.00 0.00 0.00 0.00
7.0: 0.05 0.00 0.00 0.00 0.00 0.00
7.2: 0.05 0.00 0.00 0.00 0.00 0.00
7.4: 0.04 0.00 0.00 0.00 0.00 0.00
7.6: 0.07 0.00 0.00 0.00 0.00 0.00
7.8: 0.07 0.00 0.00 0.00 0.00 0.00
8.0: 0.07 0.00 0.01 0.00 0.00 0.00
8.2: 0.08 0.00 0.01 0.00 0.00 0.00
8.4: 0.08 0.00 0.01 0.00 0.00 0.00
8.6: 0.11 0.00 0.01 0.00 0.00 0.00
8.8: 0.10 0.00 0.01 0.00 0.00 0.00
9.0: 0.12 0.00 0.01 0.00 0.00 0.00
9.2: 0.14 0.00 0.01 0.00 0.00 0.01
9.4: 0.17 0.00 0.02 0.00 0.00 0.01
9.6: 0.21 0.00 0.02 0.00 0.00 0.02
9.8: 0.21 0.00 0.02 0.00 0.00 0.03
10.0: 0.27 0.00 0.02 0.01 0.00 0.04
10.2: 0.21 0.00 0.02 0.01 0.00 0.03
10.4: 0.27 0.00 0.02 0.01 0.00 0.04
10.6: 0.32 0.00 0.03 0.01 0.00 0.06
10.8: 0.31 0.00 0.03 0.02 0.00 0.05
11.0: 0.34 0.00 0.03 0.02 0.00 0.06
11.2: 0.37 0.00 0.04 0.03 0.01 0.06
11.4: 0.38 0.00 0.04 0.03 0.01 0.07
11.6: 0.34 0.00 0.03 0.02 0.01 0.07
11.8: 0.35 0.00 0.04 0.03 0.01 0.07
12.0: 0.38 0.00 0.04 0.03 0.01 0.08
12.2: 0.40 0.00 0.04 0.02 0.01 0.09
12.4: 0.38 0.00 0.04 0.02 0.01 0.08
12.6: 0.39 0.00 0.04 0.02 0.01 0.09
12.8: 0.35 0.00 0.03 0.02 0.01 0.08
13.0: 0.34 0.00 0.03 0.01 0.01 0.08
13.2: 0.32 0.00 0.03 0.01 0.01 0.07
13.4: 0.31 0.00 0.03 0.01 0.01 0.05
13.6: 0.33 0.00 0.03 0.00 0.01 0.05
13.8: 0.34 0.00 0.03 0.00 0.01 0.05
14.0: 0.37 0.00 0.03 0.00 0.02 0.04

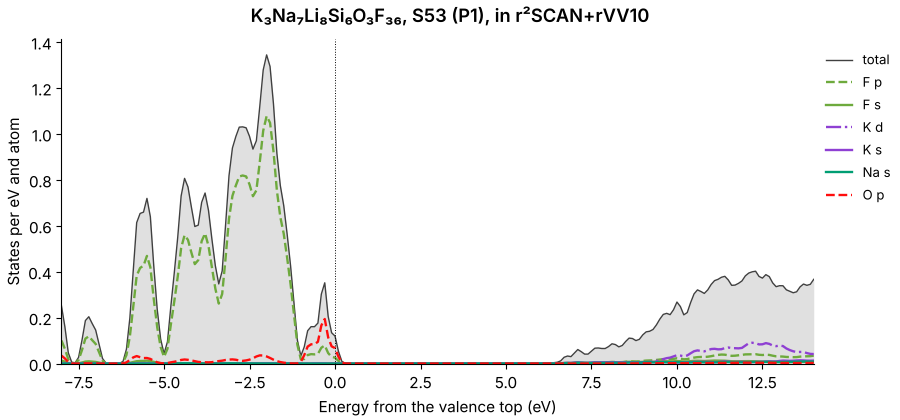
Density of states of S53, smeared by 0.1 eV. The gap on the k-mesh is 6.46 eV. The valence top has most weight on O p, and the conduction bottom on K s. No bands along a path were calculated for this cell of 63 atoms.

S93, an ordered state, has 63 atoms in the cell that was calculated.
Relaxed:
P1; a 8.191, b 9.716, c 9.873, α 88.7, β 82.2, γ 80.5
K 0.142 0.433 0.684
K 0.610 0.497 0.756
K 0.321 0.892 0.709
Na 0.578 0.433 0.118
Na 0.219 0.448 0.267
Na 0.284 0.835 0.202
Na 0.587 0.932 0.353
Na 0.855 0.646 0.173
Na 0.944 0.146 0.821
Na 0.863 0.147 0.235
Li 0.937 0.402 0.031
Li 0.864 0.418 0.374
Li 0.289 0.291 0.951
Li 0.868 0.663 0.858
Li 0.420 0.136 0.213
Li 0.850 0.653 0.508
Li 0.501 0.269 0.449
Li 0.631 0.968 0.999
Si 0.220 0.623 0.984
Si 0.485 0.613 0.429
Si 0.907 0.966 0.551
Si 0.969 0.905 0.047
Si 0.592 0.138 0.716
Si 0.122 0.171 0.450
O 0.098 0.757 0.072
O 0.793 0.047 0.675
O 0.981 0.060 0.432
F 0.674 0.536 0.477
F 0.396 0.225 0.766
F 0.100 0.637 0.855
F 0.820 0.378 0.203
F 0.073 0.289 0.910
F 0.975 0.566 0.360
F 0.096 0.509 0.071
F 0.345 0.594 0.111
F 0.825 0.820 0.976
F 0.387 0.289 0.110
F 0.664 0.230 0.833
F 0.390 0.561 0.579
F 0.332 0.476 0.902
F 0.303 0.686 0.381
F 0.967 0.305 0.512
F 0.358 0.715 0.898
F 0.510 0.763 0.501
F 0.486 0.957 0.149
F 0.807 0.862 0.481
F 0.059 0.937 0.888
F 0.521 0.054 0.594
F 0.858 0.620 0.683
F 0.589 0.663 0.280
F 0.823 0.056 0.027
F 0.050 0.856 0.604
F 0.849 0.889 0.202
F 0.773 0.534 0.972
F 0.138 0.121 0.615
F 0.265 0.283 0.463
F 0.105 0.236 0.292
F 0.622 0.268 0.599
F 0.472 0.457 0.356
F 0.286 0.048 0.388
F 0.082 0.006 0.119
F 0.549 0.013 0.834
F 0.596 0.156 0.311
K has 7 or 8 F at 2.53–2.94 Å; Na has 5 to 8 O/F at 2.14–2.67 Å (uncounted ones from 2.73); Li has 3 or 4 F at 1.77–2.04 Å; Si has 4 or 6 O/F at 1.58–1.77 Å.
By those neighbours, the K polyhedra share corners and edges with one another and form chains; the Na polyhedra share corners, edges and faces with one another and form sheets; the Li polyhedra share corners and edges with one another and form sheets; the Si polyhedra share corners with one another and form isolated groups. All the bonds between cations and anions together form a three-dimensional network.
Volume 12.19 Å³/atom. Energy +8.3 meV/atom above DFT's lowest, where the learned potential had +4.3 above its own lowest of these.
On the final k-mesh, 3×3×3, the largest force is 0.029 eV/Å.
The gap is 6.59 eV, and direct.
The valence top lies at k = (0.000, 0.000, 0.000) in the calculated cell's axes, and is 70% O p and 29% F p. Its inverse masses along x, y and z are 0.01, 0.02 and 0.00 per electron mass.
The conduction bottom lies at k = (0.000, 0.000, 0.000) in the calculated cell's axes, and is 30% K s, 29% F s, 15% Na s, 13% Si s and 5% O s. Its inverse masses along x, y and z are 1.53, 1.56 and 1.53 per electron mass.
The relaxation and the bands in r²SCAN+rVV10 took 5154 s on 16 CPU cores (AMD EPYC).
In our DFT code, on that code's own k-mesh, r²SCAN without rVV10 gives a gap of 6.72 eV and the hybrid with 53.2% exact exchange 11.94 eV. That share is 1/ε∞, with ε∞ = 1.88 from r²SCAN's linear response for F1-1, since this one's own ε∞ wasn't calculated. Adding the shift gives 11.81 eV.
